# The electronic structure of Cs2SrRhCl7, state by state

The nominal charges in Cs2SrRhCl7 are Cs +1, Sr +2, Rh +3 and Cl -1. A search with a learned interatomic potential found its low states, of which a few were chosen to stand for the rest. The states were relaxed in DFT (VASP 6.6.1, r²SCAN+rVV10, PAW, a cutoff of 600 eV, no spin-orbit coupling and no U), keeping their symmetry. They were picked by the potential's energies, as the lowest states of the close polymorphs and of some unlike ones, with samples of the orderings, so some low states are left out. The relaxations used a coarser k-mesh than the final energies and bands. Spins started parallel, so other magnetic orders weren't tried here. A structure is given by its space group, its conventional cell in Å and degrees, and one atom of each site, with its Wyckoff position and fractional coordinates. Wave vectors and meshes refer to the primitive cell that was calculated, which isn't always the one printed. An atom's neighbours are those within 1.2 times the distance of its nearest, with each distance scaled by the two atoms' covalent radii, and any within the sum of those radii.

F1-1, one ordering of polymorph F1, has 44 atoms in the cell that was calculated.
Its relaxation, from the learned potential's structure, with the volume in Å³/atom, the pressure in GPa, the largest force in eV/Å and the energy in meV/atom above the last step's:
29.359 +0.68 0.155 +0.98
29.950 +0.33 0.149 +0.74
29.754 +0.05 0.007 0.00
Relaxed:
Pmc21; a 7.275, b 13.979, c 12.873, α 90.0, β 90.0, γ 90.0
Cs 2a 0.000 0.220 0.095
Cs 2b 0.500 0.210 0.811
Cs 2a 0.000 0.435 0.709
Cs 2b 0.500 0.858 0.852
Sr 2a 0.000 0.883 0.069
Sr 2b 0.500 0.409 0.470
Rh 2a 0.000 0.972 0.331
Rh 2b 0.500 0.392 0.153
Cl 2b 0.500 0.232 0.098
Cl 2a 0.000 0.803 0.309
Cl 4c 0.726 0.640 0.780
Cl 4c 0.761 0.015 0.708
Cl 4c 0.743 0.729 0.058
Cl 2a 0.000 0.861 0.846
Cl 2b 0.500 0.447 0.709
Cl 4c 0.270 0.573 0.527
Cl 4c 0.771 0.962 0.459
Cs has 9 to 12 Cl at 3.42–4.00 Å; Sr has 7 or 8 Cl at 2.85–3.29 Å; Rh has 6 Cl at 2.34–2.39 Å.
By those neighbours, the Cs polyhedra share corners, edges and faces with one another and form a three-dimensional network; the Sr polyhedra share corners with one another and form chains; no two Rh share an anion. All the bonds between cations and anions together form a three-dimensional network.

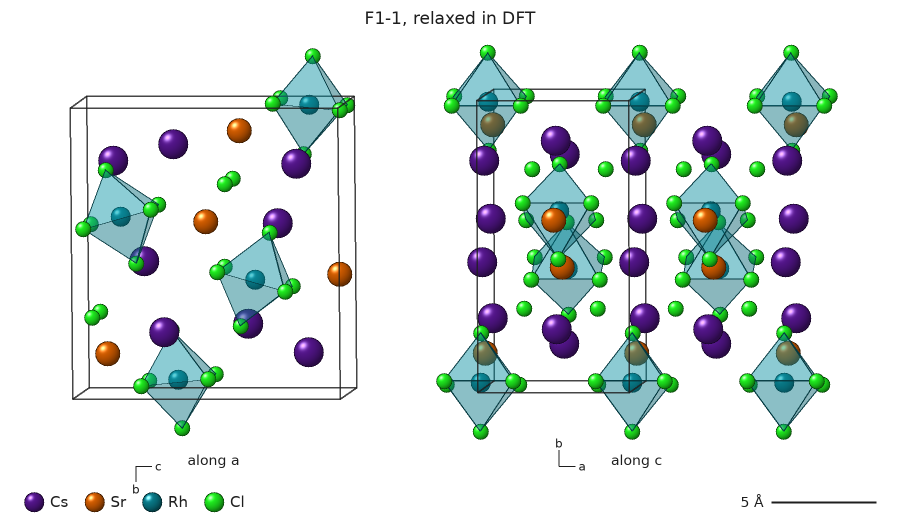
F1-1, relaxed in DFT, seen along a (left) and along c (right), with its conventional cell outlined. Polyhedra are drawn round Rh, and the bonds of Cs and Sr are left out.

Volume 29.75 Å³/atom. Energy +3.3 meV/atom above DFT's lowest, where the learned potential had +4.2 above its own lowest of these.
On the final k-mesh, 3×2×2, the largest force is 0.017 eV/Å.
The gap is 2.01 eV, and direct to within 0.005 eV.
The valence top lies at k = (0.333, 0.000, 0.500) in the calculated cell's axes, and is, by the weights at the k-mesh's own edge, 76% Rh d and 22% Cl p. Its inverse masses along x, y and z are 0.27, 0.01 and 0.44 per electron mass.
The conduction bottom lies at k = (0.333, 0.000, 0.000) in the calculated cell's axes, and is, by the weights at the k-mesh's own edge, 74% Rh d and 23% Cl p. Its inverse masses along x, y and z are 0.53, 0.06 and 0.24 per electron mass.
The relaxation and the bands in r²SCAN+rVV10 took 1812 s on 60 CPU cores (Intel(R) Xeon(R) Processor).
In our DFT code, on that code's own k-mesh, r²SCAN without rVV10 gives a gap of 2.03 eV and the hybrid with 33.1% exact exchange 5.23 eV. That share is 1/ε∞, with ε∞ = 3.02 from r²SCAN's linear response for S1, since this one's own ε∞ wasn't calculated. Adding the shift gives 5.22 eV.
The density of states per eV and atom, smeared by 0.1 eV, against the energy in eV from the valence top. An orbital's share counts only what lies in the atoms' spheres. Energies with no states are left out. Columns: total, Cl p, Sr d, Rh d, Cs p, Cs d.
-7.4: 0.01 0.00 0.00 0.00 0.00 0.00
-7.2: 0.44 0.00 0.00 0.00 0.37 0.00
-7.0: 1.68 0.01 0.00 0.00 1.40 0.00
-6.8: 2.18 0.02 0.00 0.00 1.80 0.00
-6.6: 1.10 0.01 0.00 0.00 0.92 0.00
-6.4: 0.04 0.00 0.00 0.00 0.03 0.00
-4.8: 0.03 0.01 0.00 0.00 0.00 0.00
-4.6: 0.29 0.09 0.00 0.02 0.00 0.00
-4.4: 0.90 0.25 0.00 0.15 0.01 0.00
-4.2: 1.18 0.30 0.00 0.32 0.01 0.00
-4.0: 0.88 0.22 0.00 0.20 0.01 0.00
-3.8: 1.11 0.27 0.00 0.23 0.03 0.00
-3.6: 1.10 0.27 0.00 0.21 0.04 0.00
-3.4: 0.74 0.23 0.00 0.04 0.02 0.00
-3.2: 1.20 0.41 0.00 0.02 0.02 0.00
-3.0: 0.61 0.21 0.00 0.01 0.01 0.00
-2.8: 0.12 0.04 0.00 0.00 0.00 0.00
-2.6: 0.19 0.07 0.00 0.00 0.00 0.00
-2.4: 0.83 0.31 0.01 0.01 0.01 0.00
-2.2: 1.63 0.62 0.02 0.01 0.02 0.00
-2.0: 1.55 0.59 0.01 0.01 0.02 0.00
-1.8: 1.43 0.56 0.01 0.01 0.02 0.00
-1.6: 1.58 0.64 0.01 0.01 0.02 0.00
-1.4: 1.72 0.71 0.01 0.02 0.02 0.00
-1.2: 1.29 0.54 0.00 0.02 0.01 0.00
-1.0: 0.48 0.21 0.00 0.01 0.00 0.00
-0.8: 0.16 0.07 0.00 0.00 0.00 0.00
-0.6: 0.18 0.03 0.00 0.08 0.00 0.00
-0.4: 0.92 0.12 0.00 0.55 0.00 0.00
-0.2: 1.36 0.20 0.00 0.79 0.01 0.00
0.0: 0.30 0.05 0.00 0.17 0.00 0.00
0.2: 0.01 0.00 0.00 0.01 0.00 0.00
1.8: 0.01 0.00 0.00 0.01 0.00 0.00
2.0: 0.28 0.05 0.00 0.15 0.00 0.00
2.2: 0.53 0.09 0.00 0.28 0.00 0.00
2.4: 0.67 0.13 0.00 0.35 0.00 0.00
2.6: 0.24 0.05 0.00 0.12 0.00 0.00
2.8: 0.08 0.02 0.00 0.04 0.00 0.00
3.0: 0.01 0.00 0.00 0.01 0.00 0.00
5.0: 0.01 0.00 0.00 0.00 0.00 0.00
5.2: 0.03 0.00 0.00 0.00 0.00 0.00
5.4: 0.11 0.00 0.02 0.00 0.00 0.01
5.6: 0.19 0.01 0.03 0.00 0.00 0.01
5.8: 0.32 0.01 0.06 0.00 0.00 0.02
6.0: 0.54 0.02 0.11 0.00 0.00 0.04
6.2: 0.55 0.02 0.10 0.00 0.01 0.04
6.4: 0.71 0.02 0.13 0.00 0.01 0.06
6.6: 0.72 0.02 0.14 0.00 0.01 0.07
6.8: 0.97 0.03 0.18 0.00 0.01 0.10
7.0: 1.00 0.03 0.18 0.00 0.01 0.11
7.2: 1.01 0.04 0.16 0.00 0.01 0.13
7.4: 1.04 0.03 0.16 0.00 0.01 0.15

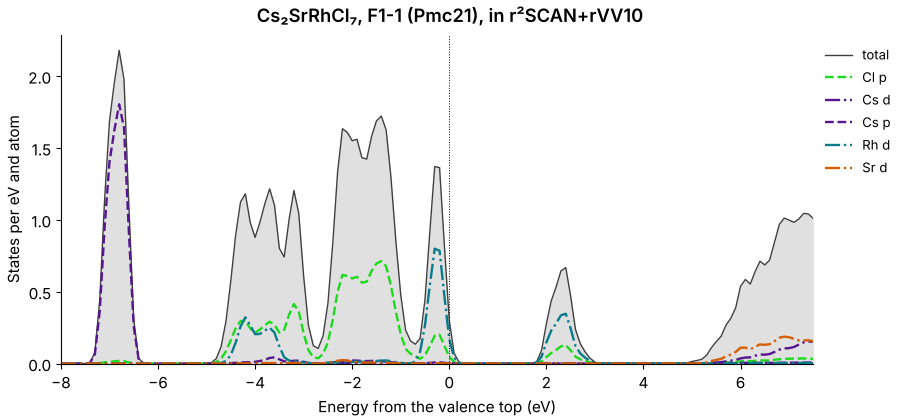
Density of states of F1-1, smeared by 0.1 eV. The gap on the k-mesh is 2.01 eV. The valence top has most weight on Rh d, and the conduction bottom on Rh d. No bands along a path were calculated for this cell of 44 atoms.

F1-SQS, a special quasirandom structure of polymorph F1, has 44 atoms in the cell that was calculated.
Relaxed:
P1; a 7.023, b 13.176, c 14.222, α 97.0, β 90.8, γ 90.6
Cs 0.027 0.968 0.215
Cs 0.528 0.044 0.448
Cs 0.026 0.419 0.194
Cs 0.521 0.151 0.755
Cs 0.517 0.696 0.208
Cs 0.531 0.163 0.106
Cs 0.511 0.661 0.882
Cs 0.002 0.744 0.460
Sr 0.492 0.519 0.603
Sr 0.995 0.440 0.866
Sr 0.044 0.902 0.786
Sr 0.043 0.303 0.486
Rh 0.014 0.678 0.039
Rh 0.505 0.811 0.635
Rh 0.522 0.362 0.376
Rh 0.025 0.158 0.931
Cl 0.490 0.877 0.792
Cl 0.020 0.689 0.208
Cl 0.021 0.135 0.762
Cl 0.533 0.425 0.230
Cl 0.286 0.243 0.319
Cl 0.255 0.291 0.933
Cl 0.783 0.803 0.046
Cl 0.743 0.693 0.666
Cl 0.024 0.092 0.479
Cl 0.130 0.427 0.667
Cl 0.530 0.956 0.230
Cl 0.638 0.431 0.760
Cl 0.031 0.174 0.097
Cl 0.505 0.299 0.527
Cl 0.508 0.746 0.470
Cl 0.010 0.671 0.872
Cl 0.766 0.479 0.442
Cl 0.270 0.929 0.608
Cl 0.244 0.545 0.027
Cl 0.801 0.024 0.924
Cl 0.757 0.926 0.620
Cl 0.780 0.544 0.030
Cl 0.263 0.036 0.928
Cl 0.274 0.480 0.422
Cl 0.780 0.280 0.939
Cl 0.761 0.246 0.330
Cl 0.254 0.696 0.660
Cl 0.246 0.806 0.043
Cs has 7 to 11 Cl at 3.17–4.00 Å (uncounted ones from 3.98); Sr has 7 or 8 Cl at 2.78–3.43 Å; Rh has 6 Cl at 2.31–2.40 Å.
By those neighbours, the Cs polyhedra share corners, edges and faces with one another and form a three-dimensional network; the Sr polyhedra share corners and faces with one another and form chains; no two Rh share an anion. All the bonds between cations and anions together form a three-dimensional network.
Volume 29.68 Å³/atom. Energy +43.5 meV/atom above DFT's lowest, where the learned potential had +44.5 above its own lowest of these.
On the final k-mesh, 4×2×2, the largest force is 0.029 eV/Å.
The gap is 1.33 eV, and direct to within 0.005 eV.
The valence top lies at k = (0.500, 0.000, 0.500) in the calculated cell's axes, and is, by the weights at the k-mesh's own edge, 75% Rh d and 23% Cl p. Its inverse masses along x, y and z are 0.35, 0.17 and 0.00 per electron mass.
The conduction bottom lies at k = (0.500, 0.000, 0.000) in the calculated cell's axes, and is, by the weights at the k-mesh's own edge, 74% Rh d and 22% Cl p. Its inverse masses along x, y and z are 1.13, 0.06 and 0.09 per electron mass.
The relaxation and the bands in r²SCAN+rVV10 took 4109 s on 60 CPU cores (AMD EPYC).
In our DFT code, on that code's own k-mesh, r²SCAN without rVV10 gives a gap of 1.46 eV and the hybrid with 33.1% exact exchange 4.60 eV. That share is 1/ε∞, with ε∞ = 3.02 from r²SCAN's linear response for S1, since this one's own ε∞ wasn't calculated. Adding the shift gives 4.47 eV.

F3-1, one ordering of polymorph S1, has 22 atoms in the cell that was calculated.
Its relaxation, from the learned potential's structure, with the volume in Å³/atom, the pressure in GPa, the largest force in eV/Å and the energy in meV/atom above the last step's:
28.676 +0.67 0.143 +0.93
29.253 +0.29 0.139 +0.71
29.054 +0.07 0.028 0.00
Relaxed:
P-1; a 6.771, b 7.200, c 13.591, α 96.4, β 103.8, γ 90.3
Cs 2i 0.441 0.822 0.376
Cs 2i 0.747 0.244 0.991
Sr 2i 0.910 0.350 0.341
Rh 2i 0.645 0.704 0.797
Cl 2i 0.596 0.527 0.195
Cl 2i 0.541 0.658 0.615
Cl 2i 0.739 0.750 0.975
Cl 2i 0.027 0.271 0.549
Cl 2i 0.108 0.526 0.202
Cl 2i 0.891 0.928 0.786
Cl 2i 0.396 0.931 0.795
Cs has 9 or 12 Cl at 3.40–3.75 Å; Sr has 7 Cl at 2.88–3.25 Å; Rh has 6 Cl at 2.33–2.38 Å.
By those neighbours, the Cs polyhedra share corners, edges and faces with one another and form a three-dimensional network; the Sr polyhedra share edges with one another and form isolated groups; no two Rh share an anion. All the bonds between cations and anions together form a three-dimensional network.

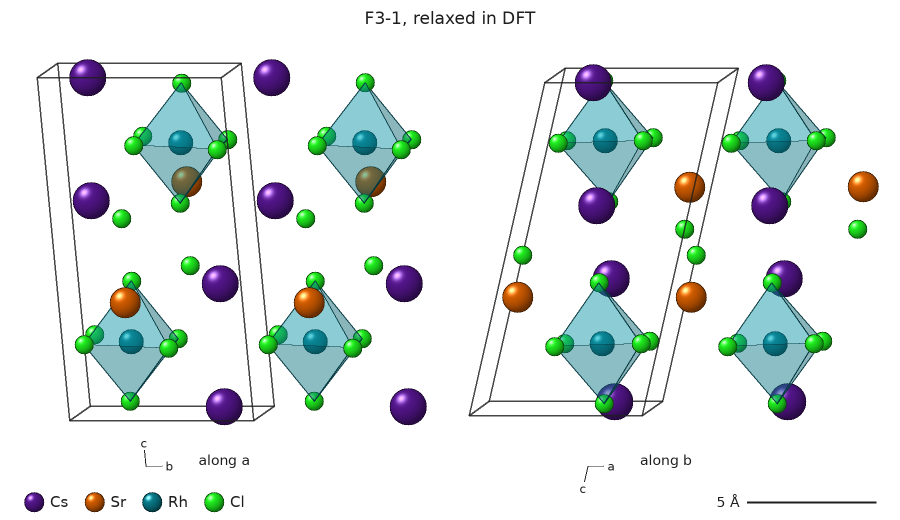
F3-1, relaxed in DFT, seen along a (left) and along b (right), with its conventional cell outlined. Polyhedra are drawn round Rh, and the bonds of Cs and Sr are left out.

Volume 29.05 Å³/atom. Energy +2.9 meV/atom above DFT's lowest, where the learned potential had +3.5 above its own lowest of these.
On the final k-mesh, 4×3×2, the largest force is 0.013 eV/Å.
The gap is 2.05 eV, and direct to within 0.005 eV.
The valence top lies at R_2, and is, by the weights at the k-mesh's own edge, 76% Rh d and 22% Cl p, 2-fold degenerate or nearly so. Its inverse masses along x, y and z, as a mean over those bands, are 0.55, 0.31 and 0.01 per electron mass.
The conduction bottom lies at R_2, and is, by the weights at the k-mesh's own edge, 76% Rh d, 21% Cl p and 3% Cl s. Its inverse masses along x, y and z are 1.49, 1.00 and -0.04 per electron mass.
The relaxation and the bands in r²SCAN+rVV10 took 727 s on 60 CPU cores (Intel(R) Xeon(R) Processor).
In our DFT code, on that code's own k-mesh, r²SCAN without rVV10 gives a gap of 2.16 eV and the hybrid with 33.1% exact exchange 5.32 eV. That share is 1/ε∞, with ε∞ = 3.02 from r²SCAN's linear response for S1, since this one's own ε∞ wasn't calculated. Adding the shift gives 5.21 eV.
The bands nearest the valence top, in eV from it:
Γ: -1.05 -1.00 -0.42 -0.36 -0.13 -0.09 -0.01 0.00 2.25 2.43 2.83 2.83 5.07 5.60 5.88 5.89
X: -1.06 -1.06 -0.29 -0.28 -0.17 -0.13 -0.07 -0.06 2.40 2.51 2.65 2.65 5.62 5.80 5.80 6.28
Y: -1.08 -1.07 -0.21 -0.18 -0.11 -0.11 -0.08 -0.04 2.41 2.41 2.49 2.59 5.66 6.00 6.11 6.19
Z: -1.04 -1.01 -0.43 -0.36 -0.11 -0.08 -0.03 -0.01 2.15 2.55 2.83 2.83 5.23 5.43 5.61 6.00
R_2: -1.10 -1.07 -0.29 -0.28 -0.07 -0.07 0.01 0.01 2.06 2.07 2.57 2.69 5.73 6.05 6.29 6.29
T_2: -1.08 -1.07 -0.21 -0.19 -0.11 -0.10 -0.07 -0.04 2.41 2.41 2.46 2.62 5.66 6.00 6.09 6.22
U_2: -1.07 -1.05 -0.29 -0.28 -0.18 -0.15 -0.06 -0.06 2.38 2.53 2.65 2.65 5.61 5.78 5.80 6.26
V_2: -1.10 -1.06 -0.28 -0.27 -0.08 -0.07 0.01 0.01 2.06 2.07 2.57 2.69 5.73 6.05 6.28 6.29
0.5 of the way from Γ to X: -1.08 -1.02 -0.35 -0.31 -0.16 -0.08 -0.06 -0.03 2.33 2.47 2.73 2.74 5.35 5.73 5.81 5.98
0.5 of the way from Y to Γ: -1.11 -1.06 -0.25 -0.20 -0.14 -0.11 -0.09 -0.01 2.38 2.51 2.61 2.62 5.43 5.73 5.89 6.14
0.5 of the way from Γ to Z: -1.05 -1.00 -0.43 -0.36 -0.12 -0.08 -0.01 -0.01 2.19 2.50 2.83 2.83 5.14 5.50 5.71 6.04
0.5 of the way from R_2 to Γ: -1.12 -1.06 -0.21 -0.16 -0.15 -0.13 -0.09 -0.04 2.40 2.43 2.53 2.57 5.60 5.81 6.00 6.14
0.5 of the way from Γ to T_2: -1.12 -1.06 -0.25 -0.20 -0.14 -0.11 -0.09 -0.01 2.37 2.52 2.61 2.62 5.43 5.72 5.91 6.12
0.5 of the way from U_2 to Γ: -1.08 -1.01 -0.35 -0.31 -0.16 -0.08 -0.07 -0.03 2.32 2.47 2.73 2.74 5.37 5.69 5.77 6.00
0.5 of the way from Γ to V_2: -1.12 -1.07 -0.21 -0.16 -0.15 -0.13 -0.10 -0.04 2.40 2.44 2.54 2.57 5.59 5.88 5.96 6.15
The density of states per eV and atom, smeared by 0.1 eV, against the energy in eV from the valence top. An orbital's share counts only what lies in the atoms' spheres. Energies with no states are left out. Columns: total, Cl p, Sr d, Rh d, Cs p, Cs d.
-7.6: 0.02 0.00 0.00 0.00 0.02 0.00
-7.4: 0.31 0.00 0.00 0.00 0.25 0.00
-7.2: 0.21 0.00 0.00 0.00 0.17 0.00
-7.0: 0.99 0.01 0.00 0.00 0.81 0.00
-6.8: 1.09 0.01 0.00 0.00 0.90 0.00
-6.6: 1.07 0.01 0.00 0.00 0.87 0.00
-6.4: 1.54 0.01 0.00 0.00 1.27 0.00
-6.2: 0.21 0.00 0.00 0.00 0.18 0.00
-4.8: 0.01 0.00 0.00 0.00 0.00 0.00
-4.6: 0.17 0.05 0.00 0.01 0.00 0.00
-4.4: 0.60 0.17 0.00 0.08 0.00 0.00
-4.2: 0.98 0.26 0.00 0.22 0.01 0.00
-4.0: 1.04 0.26 0.00 0.27 0.01 0.00
-3.8: 1.09 0.26 0.00 0.22 0.03 0.00
-3.6: 1.18 0.29 0.00 0.23 0.04 0.00
-3.4: 0.72 0.19 0.00 0.11 0.03 0.00
-3.2: 0.81 0.27 0.00 0.03 0.02 0.00
-3.0: 1.16 0.40 0.00 0.02 0.03 0.00
-2.8: 0.36 0.13 0.00 0.00 0.01 0.00
-2.6: 0.17 0.06 0.00 0.00 0.00 0.00
-2.4: 0.31 0.11 0.00 0.00 0.00 0.00
-2.2: 1.31 0.48 0.02 0.02 0.02 0.00
-2.0: 2.01 0.76 0.02 0.02 0.03 0.00
-1.8: 1.48 0.57 0.01 0.02 0.02 0.00
-1.6: 1.48 0.60 0.01 0.01 0.02 0.00
-1.4: 1.73 0.72 0.01 0.01 0.02 0.00
-1.2: 1.70 0.72 0.01 0.01 0.02 0.00
-1.0: 0.74 0.32 0.00 0.01 0.01 0.00
-0.8: 0.02 0.01 0.00 0.00 0.00 0.00
-0.6: 0.01 0.00 0.00 0.01 0.00 0.00
-0.4: 0.27 0.03 0.00 0.16 0.00 0.00
-0.2: 1.33 0.18 0.00 0.79 0.01 0.00
0.0: 1.07 0.16 0.00 0.61 0.01 0.00
0.2: 0.05 0.01 0.00 0.03 0.00 0.00
2.0: 0.05 0.01 0.00 0.03 0.00 0.00
2.2: 0.25 0.04 0.00 0.13 0.00 0.00
2.4: 0.59 0.11 0.00 0.31 0.00 0.00
2.6: 0.69 0.14 0.00 0.36 0.00 0.00
2.8: 0.22 0.05 0.00 0.11 0.00 0.00
3.0: 0.02 0.00 0.00 0.01 0.00 0.00
5.0: 0.01 0.00 0.00 0.00 0.00 0.00
5.2: 0.03 0.00 0.00 0.00 0.00 0.00
5.4: 0.11 0.00 0.01 0.00 0.00 0.01
5.6: 0.31 0.01 0.06 0.00 0.00 0.02
5.8: 0.46 0.01 0.09 0.00 0.00 0.03
6.0: 0.54 0.01 0.12 0.00 0.01 0.04
6.2: 0.55 0.02 0.14 0.00 0.00 0.03
6.4: 0.47 0.01 0.12 0.00 0.00 0.03
6.6: 0.59 0.02 0.13 0.00 0.00 0.06
6.8: 0.83 0.03 0.19 0.00 0.01 0.09
7.0: 0.96 0.03 0.22 0.00 0.01 0.10
7.2: 0.85 0.03 0.17 0.00 0.01 0.10
7.4: 0.83 0.03 0.16 0.00 0.01 0.11
7.6: 1.09 0.04 0.18 0.00 0.01 0.16
7.8: 1.18 0.04 0.17 0.01 0.01 0.19

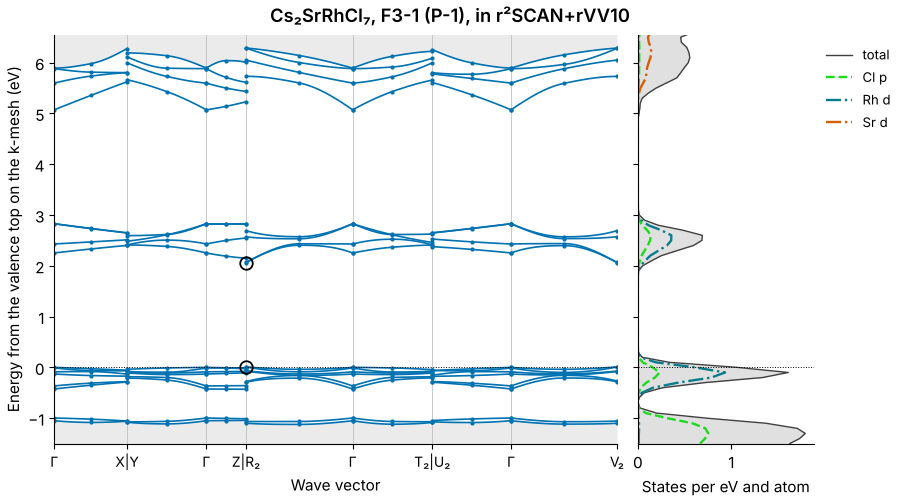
Bands and density of states of F3-1, in its cell of 22 atoms. The gap is 2.05 eV and direct. The valence top lies at R₂ with most weight on Rh d, and the conduction bottom at R₂ with most on Rh d. Dots are calculated levels and lines join them in order of energy; only 16 bands round the valence top were kept, and any others lie in the grey areas. Rings mark the band edges.

S1, an ordered state, has 22 atoms in the cell that was calculated.
Its relaxation, from the learned potential's structure, with the volume in Å³/atom, the pressure in GPa, the largest force in eV/Å and the energy in meV/atom above the last step's:
29.028 +0.70 0.148 +0.94
29.612 +0.32 0.145 +0.57
29.485 +0.05 0.007 0.00
Relaxed:
P21; a 6.731, b 7.251, c 13.696, α 90.0, β 104.0, γ 90.0
Cs 2a 0.746 0.752 0.990
Cs 2a 0.447 0.251 0.374
Sr 2a 0.086 0.261 0.663
Rh 2a 0.646 0.253 0.800
Cl 2a 0.738 0.250 0.976
Cl 2a 0.401 0.483 0.804
Cl 2a 0.547 0.256 0.622
Cl 2a 0.892 0.482 0.798
Cl 2a 0.603 0.524 0.200
Cl 2a 0.892 0.025 0.794
Cl 2a 0.012 0.566 0.526
Cs has 9 or 12 Cl at 3.29–3.90 Å; Sr has 7 Cl at 2.87–3.29 Å; Rh has 6 Cl at 2.33–2.37 Å.
By those neighbours, the Cs polyhedra share corners, edges and faces with one another and form a three-dimensional network; the Sr polyhedra share corners with one another and form chains; no two Rh share an anion. All the bonds between cations and anions together form a three-dimensional network.

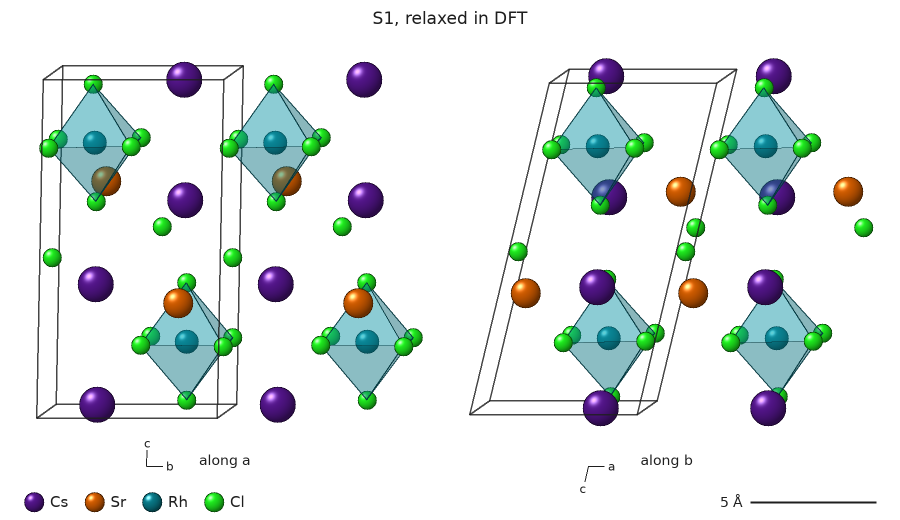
S1, relaxed in DFT, seen along a (left) and along b (right), with its conventional cell outlined. Polyhedra are drawn round Rh, and the bonds of Cs and Sr are left out.

Volume 29.48 Å³/atom. Energy 0.0 meV/atom above DFT's lowest, where the learned potential had 0.0 above its own lowest of these.
On the final k-mesh, 4×3×2, the largest force is 0.015 eV/Å.
The gap is 2.03 eV, and direct.
The valence top lies at E, and is, by the weights at the k-mesh's own edge, 75% Rh d and 23% Cl p, 2-fold degenerate or nearly so. Its inverse masses along x, y and z, as a mean over those bands, are 0.56, 0.32 and 0.00 per electron mass.
The conduction bottom lies at E, and is, by the weights at the k-mesh's own edge, 76% Rh d, 20% Cl p and 3% Cl s, 2-fold degenerate or nearly so. Its inverse masses along x, y and z, as a mean over those bands, are 1.57, 1.05 and 0.02 per electron mass.
The relaxation and the bands in r²SCAN+rVV10 took 8.72 CPU core-hours.
In our DFT code, on that code's own k-mesh, r²SCAN without rVV10 gives a gap of 2.19 eV and the hybrid with 33.1% exact exchange 5.33 eV. That share is 1/ε∞, with ε∞ = 3.02 from r²SCAN's linear response for this state. Adding the shift gives 5.18 eV.
The r²SCAN and hybrid runs together took 0.84 CPU core-hours.
The bands nearest the valence top, in eV from it:
Γ: -1.00 -0.80 -0.43 -0.38 -0.13 -0.10 -0.01 0.00 2.20 2.46 2.83 2.83 5.03 5.76 5.87 6.06
Z: -1.06 -1.06 -0.29 -0.29 -0.17 -0.17 -0.06 -0.06 2.45 2.45 2.66 2.66 5.71 5.71 6.15 6.15
D: -1.06 -1.06 -0.30 -0.30 -0.17 -0.17 -0.06 -0.06 2.44 2.44 2.66 2.66 5.71 5.71 6.17 6.17
B: -1.01 -0.80 -0.44 -0.36 -0.13 -0.07 -0.02 -0.02 2.17 2.49 2.83 2.83 5.18 5.73 5.83 5.97
A: -1.08 -0.79 -0.21 -0.20 -0.10 -0.10 -0.08 -0.05 2.40 2.40 2.52 2.56 5.83 5.99 6.29 6.42
E: -1.09 -1.09 -0.29 -0.29 -0.07 -0.07 0.01 0.01 2.05 2.05 2.63 2.63 6.14 6.14 6.46 6.46
C_2: -1.10 -1.10 -0.29 -0.29 -0.08 -0.08 0.01 0.01 2.05 2.05 2.63 2.63 6.14 6.14 6.46 6.46
Y_2: -1.09 -0.79 -0.21 -0.20 -0.10 -0.10 -0.07 -0.06 2.40 2.40 2.53 2.54 5.84 5.98 6.27 6.40
0.1 of the way from Γ to Z: -1.00 -0.81 -0.42 -0.37 -0.14 -0.10 -0.02 0.00 2.21 2.46 2.83 2.83 5.04 5.77 5.88 6.05
0.2 of the way from Γ to Z: -1.00 -0.84 -0.41 -0.36 -0.14 -0.09 -0.03 0.00 2.22 2.46 2.81 2.81 5.07 5.79 5.90 6.04
0.3 of the way from Γ to Z: -1.01 -0.88 -0.40 -0.35 -0.15 -0.09 -0.04 -0.01 2.24 2.47 2.79 2.79 5.13 5.84 5.94 6.03
0.4 of the way from Γ to Z: -1.01 -0.93 -0.38 -0.34 -0.16 -0.09 -0.06 -0.01 2.27 2.47 2.77 2.77 5.20 5.89 5.95 6.05
0.5 of the way from Γ to Z: -1.02 -0.99 -0.35 -0.32 -0.17 -0.09 -0.08 -0.02 2.30 2.48 2.74 2.74 5.28 5.94 5.95 6.12
0.6 of the way from Γ to Z: -1.05 -1.03 -0.34 -0.31 -0.17 -0.10 -0.08 -0.03 2.33 2.48 2.71 2.72 5.36 5.91 6.00 6.20
0.7 of the way from Γ to Z: -1.08 -1.04 -0.32 -0.30 -0.18 -0.12 -0.07 -0.03 2.37 2.48 2.69 2.69 5.45 5.88 6.04 6.25
0.8 of the way from Γ to Z: -1.07 -1.05 -0.31 -0.29 -0.18 -0.14 -0.07 -0.04 2.40 2.47 2.67 2.67 5.54 5.84 6.08 6.23
0.9 of the way from Γ to Z: -1.07 -1.05 -0.30 -0.29 -0.17 -0.15 -0.06 -0.05 2.42 2.46 2.66 2.66 5.63 5.78 6.11 6.19
0.1 of the way from Z to D: -1.06 -1.06 -0.29 -0.29 -0.17 -0.17 -0.06 -0.06 2.45 2.45 2.66 2.66 5.71 5.71 6.15 6.15
0.2 of the way from Z to D: -1.06 -1.06 -0.29 -0.29 -0.17 -0.17 -0.06 -0.06 2.45 2.45 2.66 2.66 5.71 5.71 6.15 6.15
0.3 of the way from Z to D: -1.06 -1.06 -0.29 -0.29 -0.17 -0.17 -0.06 -0.06 2.45 2.45 2.66 2.66 5.71 5.71 6.15 6.15
0.4 of the way from Z to D: -1.06 -1.06 -0.29 -0.29 -0.17 -0.17 -0.06 -0.06 2.45 2.45 2.66 2.66 5.71 5.71 6.16 6.16
0.5 of the way from Z to D: -1.06 -1.06 -0.29 -0.29 -0.17 -0.17 -0.06 -0.06 2.45 2.45 2.66 2.66 5.71 5.71 6.16 6.16
0.6 of the way from Z to D: -1.06 -1.06 -0.30 -0.30 -0.17 -0.17 -0.06 -0.06 2.45 2.45 2.66 2.66 5.71 5.71 6.16 6.16
0.7 of the way from Z to D: -1.06 -1.06 -0.30 -0.30 -0.17 -0.17 -0.06 -0.06 2.45 2.45 2.66 2.66 5.71 5.71 6.16 6.16
0.8 of the way from Z to D: -1.06 -1.06 -0.30 -0.30 -0.17 -0.17 -0.06 -0.06 2.44 2.44 2.66 2.66 5.71 5.71 6.17 6.17
0.9 of the way from Z to D: -1.06 -1.06 -0.30 -0.30 -0.17 -0.17 -0.06 -0.06 2.44 2.44 2.66 2.66 5.71 5.71 6.17 6.17
0.1 of the way from D to B: -1.07 -1.06 -0.30 -0.29 -0.18 -0.15 -0.06 -0.05 2.42 2.47 2.66 2.66 5.65 5.77 6.13 6.20
0.2 of the way from D to B: -1.07 -1.05 -0.32 -0.29 -0.18 -0.14 -0.06 -0.05 2.39 2.48 2.67 2.67 5.57 5.81 6.08 6.22
0.3 of the way from D to B: -1.07 -1.04 -0.33 -0.29 -0.18 -0.12 -0.07 -0.04 2.35 2.50 2.69 2.69 5.50 5.83 6.04 6.23
0.4 of the way from D to B: -1.04 -1.02 -0.35 -0.30 -0.17 -0.10 -0.07 -0.04 2.31 2.50 2.71 2.72 5.43 5.83 5.99 6.22
0.5 of the way from D to B: -1.03 -0.96 -0.37 -0.31 -0.17 -0.08 -0.07 -0.04 2.28 2.50 2.74 2.74 5.36 5.82 5.95 6.20
0.6 of the way from D to B: -1.02 -0.91 -0.39 -0.32 -0.16 -0.07 -0.06 -0.03 2.25 2.50 2.77 2.77 5.30 5.80 5.91 6.12
0.7 of the way from D to B: -1.02 -0.86 -0.41 -0.34 -0.15 -0.07 -0.04 -0.03 2.21 2.50 2.79 2.79 5.25 5.78 5.88 6.06
0.8 of the way from D to B: -1.01 -0.83 -0.43 -0.35 -0.14 -0.07 -0.03 -0.03 2.19 2.50 2.81 2.81 5.21 5.75 5.85 6.01
0.9 of the way from D to B: -1.01 -0.80 -0.44 -0.36 -0.13 -0.07 -0.02 -0.02 2.18 2.49 2.83 2.83 5.19 5.74 5.83 5.98
0.1 of the way from B to Γ: -1.01 -0.80 -0.44 -0.36 -0.13 -0.07 -0.02 -0.02 2.17 2.49 2.83 2.83 5.18 5.74 5.83 5.97
0.2 of the way from B to Γ: -1.01 -0.80 -0.44 -0.36 -0.13 -0.07 -0.02 -0.01 2.18 2.49 2.83 2.83 5.16 5.75 5.83 5.96
0.3 of the way from B to Γ: -1.01 -0.80 -0.44 -0.36 -0.13 -0.08 -0.02 -0.01 2.18 2.48 2.83 2.83 5.14 5.76 5.85 5.95
0.4 of the way from B to Γ: -1.01 -0.80 -0.44 -0.36 -0.13 -0.08 -0.01 -0.01 2.18 2.48 2.83 2.83 5.12 5.77 5.87 5.94
0.5 of the way from B to Γ: -1.00 -0.80 -0.43 -0.37 -0.13 -0.08 -0.01 -0.01 2.19 2.48 2.83 2.83 5.09 5.77 5.89 5.94
0.6 of the way from B to Γ: -1.00 -0.80 -0.43 -0.37 -0.13 -0.09 -0.01 -0.01 2.19 2.47 2.83 2.83 5.07 5.76 5.89 5.97
0.7 of the way from B to Γ: -1.00 -0.80 -0.43 -0.37 -0.13 -0.09 -0.01 0.00 2.19 2.47 2.83 2.83 5.05 5.76 5.88 6.00
0.8 of the way from B to Γ: -1.00 -0.80 -0.43 -0.37 -0.13 -0.09 -0.01 0.00 2.20 2.46 2.83 2.83 5.04 5.76 5.87 6.03
0.9 of the way from B to Γ: -1.00 -0.80 -0.43 -0.38 -0.13 -0.10 -0.01 0.00 2.20 2.46 2.83 2.83 5.03 5.76 5.87 6.05
0.1 of the way from Γ to A: -1.01 -0.80 -0.41 -0.36 -0.13 -0.10 -0.01 0.00 2.21 2.46 2.82 2.82 5.05 5.77 5.88 6.03
0.2 of the way from Γ to A: -1.03 -0.80 -0.38 -0.33 -0.13 -0.11 -0.02 -0.02 2.23 2.47 2.79 2.79 5.11 5.79 5.92 6.01
0.3 of the way from Γ to A: -1.06 -0.80 -0.33 -0.28 -0.12 -0.12 -0.04 -0.02 2.26 2.49 2.74 2.74 5.19 5.82 5.97 6.00
0.4 of the way from Γ to A: -1.08 -0.80 -0.29 -0.24 -0.14 -0.11 -0.06 -0.02 2.30 2.51 2.67 2.68 5.31 5.86 6.01 6.06
0.5 of the way from Γ to A: -1.08 -0.80 -0.24 -0.19 -0.15 -0.11 -0.09 -0.03 2.35 2.53 2.61 2.61 5.43 5.88 6.07 6.15
0.6 of the way from Γ to A: -1.08 -0.80 -0.22 -0.16 -0.15 -0.12 -0.10 -0.03 2.40 2.54 2.55 2.56 5.56 5.91 6.15 6.24
0.7 of the way from Γ to A: -1.08 -0.79 -0.21 -0.15 -0.14 -0.13 -0.09 -0.04 2.44 2.48 2.49 2.56 5.67 5.94 6.25 6.30
0.8 of the way from Γ to A: -1.08 -0.79 -0.21 -0.17 -0.12 -0.11 -0.08 -0.04 2.44 2.44 2.48 2.57 5.76 5.96 6.30 6.33
0.9 of the way from Γ to A: -1.08 -0.79 -0.21 -0.19 -0.11 -0.10 -0.08 -0.05 2.41 2.41 2.50 2.57 5.82 5.98 6.29 6.40
0.1 of the way from A to E: -1.09 -0.80 -0.21 -0.20 -0.10 -0.09 -0.08 -0.05 2.39 2.39 2.52 2.57 5.84 6.00 6.29 6.43
0.2 of the way from A to E: -1.09 -0.82 -0.22 -0.20 -0.09 -0.09 -0.07 -0.05 2.36 2.36 2.53 2.58 5.85 6.02 6.29 6.45
0.3 of the way from A to E: -1.09 -0.87 -0.22 -0.21 -0.08 -0.08 -0.07 -0.05 2.31 2.32 2.55 2.59 5.87 6.06 6.29 6.48
0.4 of the way from A to E: -1.09 -0.92 -0.23 -0.23 -0.08 -0.07 -0.05 -0.05 2.26 2.27 2.56 2.60 5.89 6.10 6.29 6.50
0.5 of the way from A to E: -1.09 -0.98 -0.25 -0.24 -0.08 -0.07 -0.04 -0.03 2.21 2.21 2.58 2.61 5.93 6.16 6.28 6.52
0.6 of the way from A to E: -1.09 -1.05 -0.26 -0.26 -0.08 -0.07 -0.02 -0.02 2.16 2.16 2.59 2.62 5.96 6.22 6.27 6.53
0.7 of the way from A to E: -1.09 -1.09 -0.27 -0.27 -0.08 -0.07 -0.01 0.00 2.11 2.12 2.60 2.62 6.01 6.25 6.29 6.53
0.8 of the way from A to E: -1.09 -1.09 -0.28 -0.28 -0.08 -0.07 0.01 0.01 2.08 2.08 2.61 2.63 6.05 6.22 6.35 6.52
0.9 of the way from A to E: -1.09 -1.09 -0.29 -0.29 -0.07 -0.07 0.01 0.01 2.06 2.06 2.62 2.63 6.10 6.18 6.41 6.50
0.1 of the way from E to Z: -1.09 -1.09 -0.29 -0.29 -0.07 -0.07 0.01 0.01 2.06 2.06 2.62 2.62 6.13 6.13 6.45 6.45
0.2 of the way from E to Z: -1.09 -1.09 -0.28 -0.28 -0.07 -0.07 0.00 0.00 2.10 2.10 2.61 2.61 6.11 6.11 6.43 6.43
0.3 of the way from E to Z: -1.10 -1.10 -0.27 -0.27 -0.07 -0.07 -0.03 -0.03 2.16 2.16 2.60 2.60 6.06 6.06 6.39 6.39
0.4 of the way from E to Z: -1.10 -1.10 -0.25 -0.25 -0.07 -0.07 -0.06 -0.06 2.24 2.24 2.58 2.58 6.00 6.00 6.35 6.35
0.5 of the way from E to Z: -1.10 -1.10 -0.23 -0.23 -0.10 -0.10 -0.07 -0.07 2.32 2.32 2.56 2.56 5.94 5.94 6.30 6.30
0.6 of the way from E to Z: -1.10 -1.10 -0.21 -0.21 -0.14 -0.14 -0.06 -0.06 2.40 2.40 2.56 2.56 5.87 5.87 6.26 6.26
0.7 of the way from E to Z: -1.09 -1.09 -0.21 -0.21 -0.18 -0.18 -0.06 -0.06 2.44 2.44 2.57 2.57 5.81 5.81 6.22 6.22
0.8 of the way from E to Z: -1.08 -1.08 -0.24 -0.24 -0.18 -0.18 -0.06 -0.06 2.45 2.45 2.61 2.61 5.76 5.76 6.18 6.18
0.9 of the way from E to Z: -1.07 -1.07 -0.28 -0.28 -0.17 -0.17 -0.06 -0.06 2.45 2.45 2.64 2.64 5.73 5.73 6.16 6.16
0.1 of the way from Z to C_2: -1.07 -1.07 -0.28 -0.28 -0.17 -0.17 -0.06 -0.06 2.45 2.45 2.64 2.64 5.73 5.73 6.16 6.16
0.2 of the way from Z to C_2: -1.08 -1.08 -0.25 -0.25 -0.18 -0.18 -0.06 -0.06 2.45 2.45 2.61 2.61 5.76 5.76 6.18 6.18
0.3 of the way from Z to C_2: -1.09 -1.09 -0.21 -0.21 -0.18 -0.18 -0.06 -0.06 2.44 2.44 2.57 2.57 5.81 5.81 6.22 6.22
0.4 of the way from Z to C_2: -1.10 -1.10 -0.21 -0.21 -0.14 -0.14 -0.07 -0.07 2.39 2.39 2.56 2.56 5.87 5.87 6.26 6.26
0.5 of the way from Z to C_2: -1.11 -1.11 -0.23 -0.23 -0.10 -0.10 -0.07 -0.07 2.32 2.32 2.57 2.57 5.94 5.94 6.31 6.31
0.6 of the way from Z to C_2: -1.11 -1.11 -0.25 -0.25 -0.07 -0.07 -0.06 -0.06 2.23 2.23 2.58 2.58 6.01 6.01 6.35 6.35
0.7 of the way from Z to C_2: -1.10 -1.10 -0.26 -0.26 -0.07 -0.07 -0.03 -0.03 2.16 2.16 2.60 2.60 6.06 6.06 6.39 6.39
0.8 of the way from Z to C_2: -1.10 -1.10 -0.28 -0.28 -0.08 -0.08 0.00 0.00 2.10 2.10 2.62 2.62 6.11 6.11 6.43 6.43
0.9 of the way from Z to C_2: -1.10 -1.10 -0.28 -0.28 -0.08 -0.08 0.01 0.01 2.06 2.06 2.62 2.62 6.13 6.13 6.45 6.45
0.1 of the way from C_2 to Y_2: -1.10 -1.10 -0.28 -0.28 -0.08 -0.08 0.01 0.01 2.06 2.06 2.62 2.63 6.10 6.19 6.41 6.50
0.2 of the way from C_2 to Y_2: -1.10 -1.10 -0.28 -0.28 -0.08 -0.08 0.01 0.01 2.08 2.08 2.62 2.62 6.05 6.22 6.35 6.53
0.3 of the way from C_2 to Y_2: -1.10 -1.10 -0.27 -0.27 -0.08 -0.08 -0.01 -0.01 2.11 2.11 2.61 2.62 6.01 6.25 6.29 6.54
0.4 of the way from C_2 to Y_2: -1.10 -1.05 -0.26 -0.26 -0.08 -0.07 -0.02 -0.02 2.16 2.16 2.60 2.61 5.97 6.22 6.27 6.55
0.5 of the way from C_2 to Y_2: -1.10 -0.98 -0.24 -0.24 -0.08 -0.07 -0.04 -0.03 2.21 2.21 2.59 2.60 5.93 6.16 6.28 6.54
0.6 of the way from C_2 to Y_2: -1.10 -0.92 -0.23 -0.23 -0.08 -0.07 -0.05 -0.05 2.26 2.26 2.58 2.58 5.90 6.10 6.29 6.52
0.7 of the way from C_2 to Y_2: -1.10 -0.87 -0.22 -0.22 -0.08 -0.08 -0.07 -0.05 2.31 2.31 2.56 2.57 5.87 6.05 6.28 6.48
0.8 of the way from C_2 to Y_2: -1.10 -0.83 -0.22 -0.21 -0.09 -0.09 -0.07 -0.06 2.36 2.36 2.55 2.56 5.85 6.01 6.28 6.44
0.9 of the way from C_2 to Y_2: -1.09 -0.80 -0.21 -0.20 -0.10 -0.09 -0.07 -0.06 2.39 2.39 2.54 2.55 5.84 5.99 6.28 6.41
0.1 of the way from Y_2 to Γ: -1.08 -0.79 -0.21 -0.19 -0.10 -0.10 -0.07 -0.05 2.41 2.41 2.51 2.55 5.82 5.98 6.28 6.38
0.2 of the way from Y_2 to Γ: -1.08 -0.79 -0.21 -0.17 -0.12 -0.11 -0.08 -0.05 2.44 2.44 2.48 2.56 5.76 5.96 6.29 6.33
0.3 of the way from Y_2 to Γ: -1.08 -0.79 -0.21 -0.15 -0.14 -0.12 -0.09 -0.04 2.44 2.48 2.49 2.56 5.67 5.95 6.22 6.32
0.4 of the way from Y_2 to Γ: -1.08 -0.80 -0.22 -0.16 -0.15 -0.12 -0.10 -0.04 2.40 2.53 2.55 2.55 5.56 5.94 6.11 6.27
0.5 of the way from Y_2 to Γ: -1.08 -0.80 -0.25 -0.19 -0.15 -0.10 -0.09 -0.03 2.35 2.53 2.61 2.61 5.43 5.93 6.00 6.17
0.6 of the way from Y_2 to Γ: -1.07 -0.80 -0.29 -0.24 -0.14 -0.11 -0.06 -0.02 2.30 2.51 2.67 2.68 5.31 5.91 5.94 6.07
0.7 of the way from Y_2 to Γ: -1.06 -0.80 -0.34 -0.28 -0.12 -0.12 -0.04 -0.02 2.26 2.49 2.74 2.74 5.19 5.84 5.95 5.99
0.8 of the way from Y_2 to Γ: -1.03 -0.80 -0.38 -0.33 -0.13 -0.11 -0.02 -0.02 2.23 2.47 2.79 2.79 5.10 5.80 5.92 5.99
0.9 of the way from Y_2 to Γ: -1.01 -0.80 -0.41 -0.36 -0.13 -0.10 -0.01 0.00 2.21 2.46 2.82 2.82 5.05 5.77 5.88 6.03
The density of states per eV and atom, smeared by 0.1 eV, against the energy in eV from the valence top. An orbital's share counts only what lies in the atoms' spheres. Energies with no states are left out. Columns: total, Cl p, Sr d, Rh d, Cs p, Cs d.
-7.2: 0.08 0.00 0.00 0.00 0.07 0.00
-7.0: 1.16 0.02 0.00 0.00 0.94 0.00
-6.8: 1.45 0.01 0.00 0.00 1.20 0.00
-6.6: 0.95 0.01 0.00 0.00 0.77 0.00
-6.4: 1.57 0.01 0.00 0.00 1.30 0.00
-6.2: 0.24 0.00 0.00 0.00 0.20 0.00
-4.8: 0.01 0.00 0.00 0.00 0.00 0.00
-4.6: 0.17 0.05 0.00 0.01 0.00 0.00
-4.4: 0.59 0.16 0.00 0.08 0.01 0.00
-4.2: 1.13 0.30 0.00 0.25 0.02 0.00
-4.0: 0.99 0.25 0.00 0.26 0.02 0.00
-3.8: 1.09 0.27 0.00 0.22 0.03 0.00
-3.6: 1.19 0.29 0.00 0.23 0.04 0.00
-3.4: 0.62 0.17 0.00 0.09 0.03 0.00
-3.2: 0.80 0.26 0.00 0.03 0.02 0.00
-3.0: 1.18 0.40 0.00 0.03 0.03 0.00
-2.8: 0.36 0.13 0.00 0.00 0.01 0.00
-2.6: 0.18 0.06 0.00 0.00 0.00 0.00
-2.4: 0.36 0.13 0.00 0.01 0.00 0.00
-2.2: 1.26 0.47 0.02 0.02 0.01 0.00
-2.0: 1.94 0.74 0.02 0.02 0.02 0.00
-1.8: 1.45 0.56 0.01 0.02 0.02 0.00
-1.6: 1.39 0.56 0.00 0.02 0.02 0.00
-1.4: 1.74 0.72 0.01 0.01 0.02 0.00
-1.2: 1.68 0.71 0.00 0.01 0.02 0.00
-1.0: 0.79 0.34 0.00 0.01 0.01 0.00
-0.8: 0.15 0.06 0.00 0.00 0.00 0.00
-0.6: 0.03 0.01 0.00 0.01 0.00 0.00
-0.4: 0.28 0.03 0.00 0.17 0.00 0.00
-0.2: 1.33 0.18 0.00 0.78 0.01 0.00
0.0: 1.05 0.16 0.00 0.60 0.01 0.00
0.2: 0.05 0.01 0.00 0.03 0.00 0.00
2.0: 0.06 0.01 0.00 0.03 0.00 0.00
2.2: 0.24 0.04 0.00 0.13 0.00 0.00
2.4: 0.60 0.11 0.00 0.32 0.00 0.00
2.6: 0.71 0.14 0.00 0.37 0.00 0.00
2.8: 0.19 0.04 0.00 0.10 0.00 0.00
3.0: 0.02 0.00 0.00 0.01 0.00 0.00
5.0: 0.02 0.00 0.00 0.00 0.00 0.00
5.2: 0.02 0.00 0.00 0.00 0.00 0.00
5.4: 0.10 0.00 0.01 0.00 0.00 0.00
5.6: 0.12 0.00 0.02 0.00 0.00 0.00
5.8: 0.31 0.01 0.07 0.00 0.00 0.01
6.0: 0.47 0.01 0.12 0.00 0.00 0.02
6.2: 0.61 0.02 0.16 0.00 0.00 0.03
6.4: 0.79 0.03 0.19 0.00 0.00 0.05
6.6: 0.73 0.02 0.16 0.00 0.01 0.06
6.8: 0.79 0.03 0.18 0.00 0.01 0.07
7.0: 0.84 0.03 0.16 0.00 0.00 0.09
7.2: 0.91 0.04 0.18 0.00 0.01 0.11
7.4: 1.02 0.04 0.16 0.00 0.01 0.14
7.6: 0.99 0.03 0.12 0.00 0.01 0.15
7.8: 1.04 0.03 0.12 0.00 0.01 0.18
8.0: 1.01 0.03 0.12 0.00 0.01 0.19
8.2: 1.13 0.04 0.16 0.00 0.01 0.21
8.4: 1.21 0.04 0.13 0.00 0.01 0.26
8.6: 1.16 0.05 0.10 0.00 0.01 0.24
8.8: 1.02 0.04 0.07 0.00 0.01 0.21
9.0: 0.81 0.04 0.06 0.00 0.01 0.16
9.2: 0.86 0.04 0.04 0.00 0.01 0.16
9.4: 0.83 0.04 0.04 0.00 0.01 0.16
9.6: 0.72 0.04 0.04 0.00 0.01 0.12
9.8: 0.58 0.03 0.03 0.00 0.01 0.07
10.0: 0.57 0.03 0.03 0.00 0.01 0.07
10.2: 0.82 0.04 0.03 0.00 0.02 0.09
10.4: 0.98 0.05 0.04 0.00 0.02 0.09
10.6: 0.88 0.04 0.03 0.00 0.02 0.07

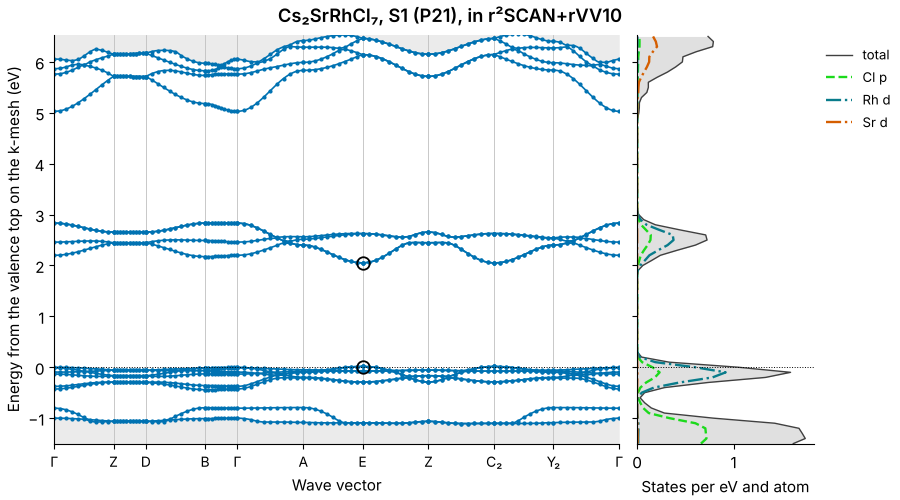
Bands and density of states of S1, in its cell of 22 atoms. The gap is 2.03 eV and direct. The valence top lies at E with most weight on Rh d, and the conduction bottom at E with most on Rh d. Dots are calculated levels and lines join them in order of energy; only 16 bands round the valence top were kept, and any others lie in the grey areas. Rings mark the band edges.

S29-a, an ordered state of polymorph S29, has 22 atoms in the cell that was calculated.
Its relaxation, from the learned potential's structure, with the volume in Å³/atom, the pressure in GPa, the largest force in eV/Å and the energy in meV/atom above the last step's:
29.567 +0.69 0.162 +1.00
30.162 +0.34 0.158 +0.77
29.956 +0.06 0.006 0.00
Relaxed:
C2; a 18.461, b 7.137, c 13.454, α 90.0, β 132.0, γ 90.0
Cs 4c 0.502 0.740 0.321
Cs 4c 0.850 0.736 0.765
Sr 4c 0.259 0.264 0.140
Rh 2b 0.500 0.237 0.500
Rh 2a 0.000 0.228 0.000
Cl 4c 0.734 0.670 0.914
Cl 4c 0.143 0.232 0.229
Cl 4c 0.625 0.008 0.609
Cl 4c 0.378 0.468 0.400
Cl 4c 0.426 0.499 0.033
Cl 4c 0.567 0.961 0.961
Cl 4c 0.520 0.238 0.693
Cs has 10 Cl at 3.29–3.85 Å; Sr has 8 Cl at 2.83–3.17 Å; Rh has 6 Cl at 2.33–2.37 Å.
By those neighbours, the Cs polyhedra share corners, edges and faces with one another and form a three-dimensional network; the Sr polyhedra share corners with one another and form chains; no two Rh share an anion. All the bonds between cations and anions together form a three-dimensional network.

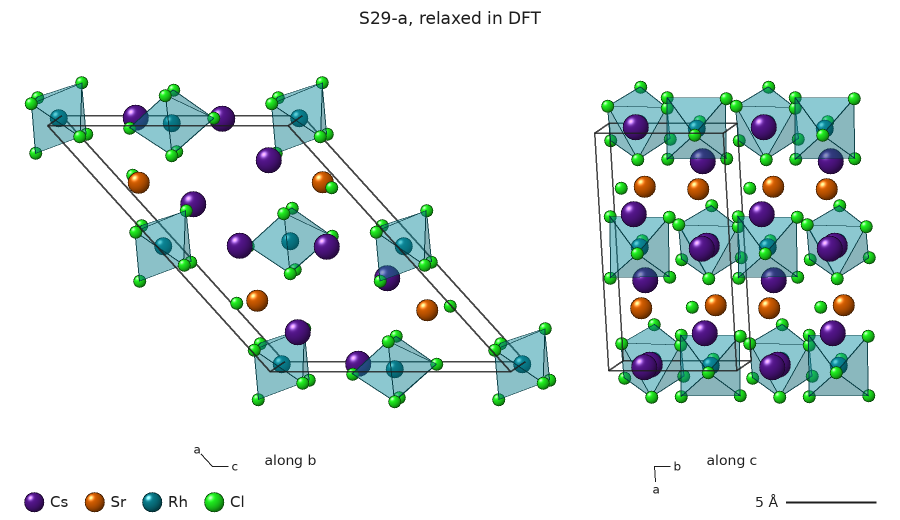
S29-a, relaxed in DFT, seen along b (left) and along c (right), with its conventional cell outlined. Polyhedra are drawn round Rh, and the bonds of Cs and Sr are left out.

Volume 29.96 Å³/atom. Energy +18.4 meV/atom above DFT's lowest, where the learned potential had +19.7 above its own lowest of these.
On the final k-mesh, 4×3×3, the largest force is 0.006 eV/Å.
The gap is 2.10 eV, and direct to within 0.005 eV.
The valence top lies at L_2, and is, by the weights at the k-mesh's own edge, 78% Rh d and 21% Cl p. Its inverse masses along x, y and z are 0.03, 0.35 and 0.03 per electron mass.
The conduction bottom lies at V_2, and is, by the weights at the k-mesh's own edge, 73% Rh d and 22% Cl p. Its inverse masses along x, y and z are 0.06, 0.74 and 0.04 per electron mass.
The relaxation and the bands in r²SCAN+rVV10 took 29.85 CPU core-hours.
In our DFT code, on that code's own k-mesh, r²SCAN without rVV10 gives a gap of 2.19 eV and the hybrid with 33.1% exact exchange 5.38 eV. That share is 1/ε∞, with ε∞ = 3.02 from r²SCAN's linear response for S1, since this one's own ε∞ wasn't calculated. Adding the shift gives 5.29 eV.
The r²SCAN and hybrid runs together took 2.9 CPU core-hours.
The bands nearest the valence top, in eV from it:
Γ: -0.22 -0.19 -0.07 -0.05 2.21 2.35 2.49 2.77
C: -0.24 -0.16 -0.12 -0.02 2.15 2.33 2.47 2.59
C_2: -0.24 -0.16 -0.12 -0.02 2.15 2.33 2.47 2.59
Y_2: -0.18 -0.17 -0.16 -0.10 2.19 2.35 2.47 2.74
M_2: -0.18 -0.17 -0.15 -0.11 2.27 2.35 2.40 2.73
D: -0.19 -0.16 -0.14 0.00 2.10 2.24 2.46 2.69
D_2: -0.19 -0.16 -0.14 0.00 2.10 2.24 2.46 2.69
A: -0.21 -0.17 -0.11 -0.08 2.29 2.35 2.42 2.77
L_2: -0.22 -0.19 -0.08 0.00 2.11 2.24 2.46 2.69
V_2: -0.18 -0.17 -0.16 0.00 2.10 2.37 2.46 2.57
0.5 of the way from Γ to C: -0.26 -0.13 -0.10 -0.03 2.17 2.31 2.48 2.63
0.5 of the way from C_2 to Y_2: -0.20 -0.16 -0.12 -0.10 2.24 2.27 2.48 2.68
0.5 of the way from Y_2 to Γ: -0.20 -0.19 -0.12 -0.09 2.21 2.35 2.48 2.75
0.5 of the way from Γ to M_2: -0.20 -0.18 -0.10 -0.08 2.23 2.35 2.45 2.75
0.5 of the way from M_2 to D: -0.22 -0.15 -0.13 -0.07 2.23 2.26 2.43 2.69
0.5 of the way from D_2 to A: -0.21 -0.16 -0.15 -0.04 2.21 2.28 2.44 2.72
0.5 of the way from A to Γ: -0.21 -0.19 -0.09 -0.07 2.24 2.35 2.46 2.77
0.5 of the way from L_2 to Γ: -0.24 -0.13 -0.12 -0.04 2.22 2.28 2.46 2.70
0.5 of the way from Γ to V_2: -0.24 -0.14 -0.12 -0.04 2.22 2.28 2.49 2.67
The density of states per eV and atom, smeared by 0.1 eV, against the energy in eV from the valence top. An orbital's share counts only what lies in the atoms' spheres. Energies with no states are left out. Columns: total, Cl p, Sr d, Rh d, Cs p.
-7.4: 0.14 0.00 0.00 0.00 0.12
-7.2: 1.73 0.01 0.00 0.00 1.44
-7.0: 0.86 0.01 0.00 0.00 0.72
-6.8: 1.00 0.01 0.00 0.00 0.81
-6.6: 1.62 0.02 0.00 0.00 1.33
-6.4: 0.09 0.00 0.00 0.00 0.07
-4.8: 0.01 0.00 0.00 0.00 0.00
-4.6: 0.21 0.06 0.00 0.01 0.00
-4.4: 0.81 0.23 0.00 0.10 0.01
-4.2: 1.27 0.32 0.00 0.34 0.01
-4.0: 0.88 0.22 0.00 0.22 0.01
-3.8: 0.85 0.21 0.00 0.17 0.02
-3.6: 1.14 0.28 0.00 0.22 0.04
-3.4: 0.98 0.29 0.00 0.09 0.03
-3.2: 1.07 0.36 0.00 0.02 0.02
-3.0: 0.86 0.30 0.00 0.01 0.02
-2.8: 0.10 0.03 0.00 0.00 0.00
-2.6: 0.07 0.02 0.00 0.00 0.00
-2.4: 0.64 0.23 0.01 0.00 0.01
-2.2: 1.31 0.49 0.01 0.01 0.02
-2.0: 1.35 0.51 0.01 0.01 0.02
-1.8: 1.52 0.59 0.01 0.01 0.02
-1.6: 1.69 0.68 0.01 0.02 0.02
-1.4: 1.62 0.67 0.01 0.02 0.02
-1.2: 1.38 0.58 0.01 0.02 0.01
-1.0: 0.87 0.36 0.00 0.02 0.01
-0.8: 0.42 0.17 0.00 0.01 0.01
-0.6: 0.04 0.01 0.00 0.01 0.00
-0.4: 0.54 0.08 0.00 0.32 0.00
-0.2: 1.51 0.22 0.00 0.88 0.01
0.0: 0.63 0.10 0.00 0.36 0.00
0.2: 0.02 0.00 0.00 0.01 0.00
2.0: 0.08 0.01 0.00 0.04 0.00
2.2: 0.56 0.10 0.00 0.29 0.00
2.4: 0.60 0.11 0.00 0.31 0.00
2.6: 0.37 0.07 0.00 0.19 0.00
2.8: 0.20 0.04 0.00 0.10 0.00
3.0: 0.01 0.00 0.00 0.00 0.00
4.8: 0.02 0.00 0.00 0.00 0.00
5.0: 0.12 0.00 0.00 0.00 0.00
5.2: 0.17 0.01 0.00 0.00 0.01
5.4: 0.15 0.00 0.00 0.00 0.00
5.6: 0.31 0.01 0.03 0.00 0.01
5.8: 0.33 0.01 0.06 0.00 0.00
6.0: 0.41 0.01 0.09 0.00 0.00

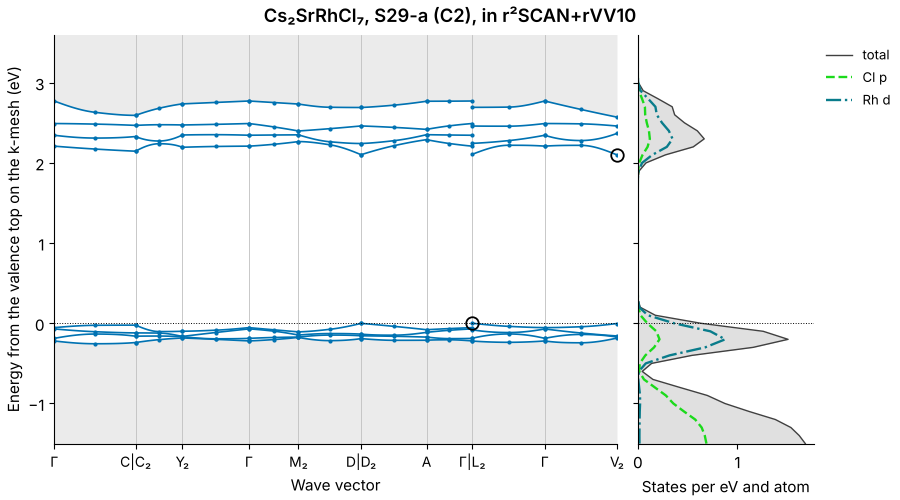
Bands and density of states of S29-a, in its cell of 22 atoms. The gap is 2.10 eV and direct to within 0.005 eV. The valence top lies at L₂ with most weight on Rh d, and the conduction bottom at V₂ with most on Rh d. Dots are calculated levels and lines join them in order of energy; only 8 bands round the valence top were kept, and any others lie in the grey areas. Rings mark the band edges.

S29-b, an ordered state of polymorph S29, has 44 atoms in the cell that was calculated.
Its relaxation, from the learned potential's structure, with the volume in Å³/atom, the pressure in GPa, the largest force in eV/Å and the energy in meV/atom above the last step's:
29.578 +0.67 0.161 +0.98
30.173 +0.32 0.158 +0.94
29.883 +0.07 0.022 0.00
Relaxed:
P1; a 9.779, b 10.876, c 13.875, α 107.3, β 109.1, γ 92.6
Cs 0.724 0.325 0.045
Cs 0.019 0.752 0.083
Cs 0.740 0.220 0.666
Cs 0.702 0.149 0.291
Cs 0.213 0.315 0.546
Cs 0.039 0.677 0.724
Cs 0.535 0.752 0.583
Cs 0.238 0.226 0.179
Sr 0.198 0.132 0.823
Sr 0.567 0.705 0.229
Sr 0.068 0.857 0.435
Sr 0.525 0.865 0.916
Rh 0.378 0.513 0.899
Rh 0.388 0.982 0.377
Rh 0.900 0.518 0.381
Rh 0.869 0.994 0.887
Cl 0.810 0.871 0.249
Cl 0.974 0.214 0.930
Cl 0.620 0.620 0.007
Cl 0.132 0.408 0.800
Cl 0.363 0.453 0.047
Cl 0.374 0.017 0.549
Cl 0.028 0.087 0.585
Cl 0.395 0.936 0.203
Cl 0.308 0.711 0.972
Cl 0.309 0.754 0.328
Cl 0.633 0.040 0.815
Cl 0.936 0.600 0.252
Cl 0.444 0.311 0.819
Cl 0.629 0.943 0.438
Cl 0.290 0.894 0.731
Cl 0.468 0.207 0.426
Cl 0.145 0.610 0.494
Cl 0.647 0.452 0.273
Cl 0.862 0.424 0.506
Cl 0.839 0.027 0.055
Cl 0.445 0.109 0.017
Cl 0.892 0.955 0.719
Cl 0.824 0.712 0.463
Cl 0.769 0.772 0.839
Cl 0.145 0.021 0.316
Cl 0.399 0.588 0.761
Cl 0.983 0.331 0.298
Cl 0.108 0.952 0.953
Cs has 9 or 10 Cl at 3.20–4.11 Å (uncounted ones from 4.18); Sr has 7 or 8 Cl at 2.80–3.31 Å (uncounted ones from 3.37); Rh has 6 Cl at 2.32–2.39 Å.
By those neighbours, the Cs polyhedra share corners, edges and faces with one another and form a three-dimensional network; the Sr polyhedra share corners and edges with one another and form sheets; no two Rh share an anion. All the bonds between cations and anions together form a three-dimensional network.

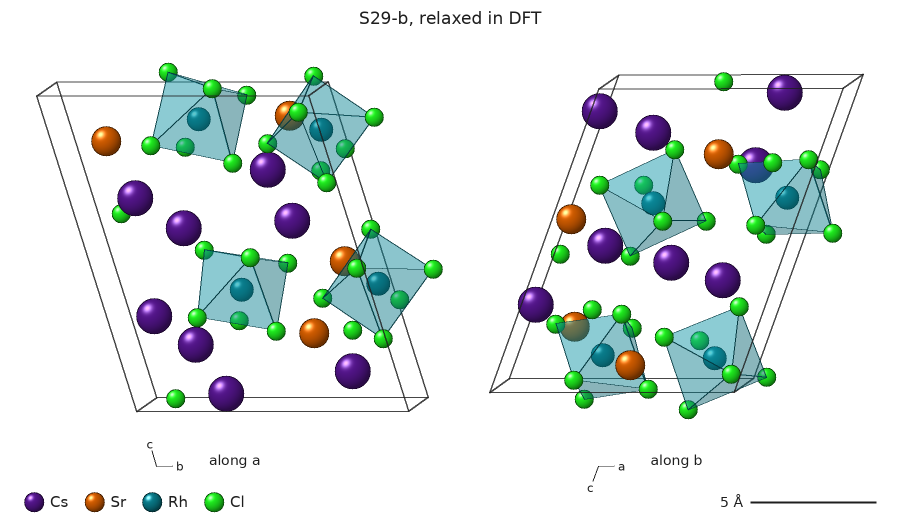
S29-b, relaxed in DFT, seen along a (left) and along b (right), with its conventional cell outlined. Polyhedra are drawn round Rh, and the bonds of Cs and Sr are left out.

Volume 29.88 Å³/atom. Energy +31.7 meV/atom above DFT's lowest, where the learned potential had +33.0 above its own lowest of these.
On the final k-mesh, 3×3×2, the largest force is 0.010 eV/Å.
The gap is 2.09 eV, and direct.
The valence top lies at k = (0.000, 0.000, 0.000) in the calculated cell's axes, and is, by the weights at the k-mesh's own edge, 76% Rh d and 22% Cl p. Its inverse masses along x, y and z are 0.16, 0.05 and 0.24 per electron mass.
The conduction bottom lies at k = (0.000, 0.000, 0.000) in the calculated cell's axes, and is, by the weights at the k-mesh's own edge, 74% Rh d and 22% Cl p. Its inverse masses along x, y and z are 0.18, 0.17 and 0.64 per electron mass.
The relaxation and the bands in r²SCAN+rVV10 took 94.37 CPU core-hours.
In our DFT code, on that code's own k-mesh, r²SCAN without rVV10 gives a gap of 2.10 eV and the hybrid with 33.1% exact exchange 5.24 eV. That share is 1/ε∞, with ε∞ = 3.02 from r²SCAN's linear response for S1, since this one's own ε∞ wasn't calculated. Adding the shift gives 5.23 eV.
The density of states per eV and atom, smeared by 0.1 eV, against the energy in eV from the valence top. An orbital's share counts only what lies in the atoms' spheres. Energies with no states are left out. Columns: total, Cl p, Sr d, Rh d, Cs p.
-7.4: 0.08 0.00 0.00 0.00 0.07
-7.2: 1.16 0.01 0.00 0.00 0.96
-7.0: 1.40 0.01 0.00 0.00 1.17
-6.8: 0.83 0.01 0.00 0.00 0.67
-6.6: 1.54 0.02 0.00 0.00 1.26
-6.4: 0.44 0.00 0.00 0.00 0.37
-6.2: 0.01 0.00 0.00 0.00 0.01
-4.8: 0.05 0.01 0.00 0.00 0.00
-4.6: 0.35 0.10 0.00 0.03 0.00
-4.4: 0.74 0.20 0.00 0.11 0.01
-4.2: 1.12 0.29 0.00 0.28 0.01
-4.0: 1.01 0.25 0.00 0.24 0.01
-3.8: 1.02 0.25 0.00 0.20 0.02
-3.6: 0.99 0.25 0.00 0.19 0.03
-3.4: 0.85 0.26 0.00 0.07 0.02
-3.2: 0.97 0.32 0.00 0.03 0.02
-3.0: 0.88 0.30 0.00 0.02 0.02
-2.8: 0.21 0.07 0.00 0.00 0.01
-2.6: 0.10 0.04 0.00 0.00 0.00
-2.4: 0.80 0.29 0.01 0.01 0.01
-2.2: 1.32 0.48 0.01 0.02 0.02
-2.0: 1.40 0.53 0.01 0.02 0.02
-1.8: 1.45 0.57 0.01 0.02 0.02
-1.6: 1.55 0.63 0.01 0.02 0.02
-1.4: 1.54 0.64 0.01 0.02 0.02
-1.2: 1.44 0.60 0.01 0.02 0.01
-1.0: 0.92 0.38 0.00 0.02 0.01
-0.8: 0.34 0.14 0.00 0.01 0.01
-0.6: 0.06 0.02 0.00 0.01 0.00
-0.4: 0.51 0.07 0.00 0.30 0.00
-0.2: 1.49 0.22 0.00 0.86 0.01
0.0: 0.68 0.11 0.00 0.38 0.00
0.2: 0.02 0.00 0.00 0.01 0.00
2.0: 0.10 0.02 0.00 0.05 0.00
2.2: 0.53 0.09 0.00 0.28 0.00
2.4: 0.65 0.12 0.00 0.34 0.00
2.6: 0.34 0.07 0.00 0.17 0.00
2.8: 0.19 0.04 0.00 0.10 0.00
4.8: 0.01 0.00 0.00 0.00 0.00
5.0: 0.08 0.00 0.00 0.00 0.00
5.2: 0.18 0.01 0.01 0.00 0.00
5.4: 0.25 0.01 0.04 0.00 0.00
5.6: 0.26 0.01 0.04 0.00 0.00
5.8: 0.39 0.01 0.06 0.00 0.00
6.0: 0.43 0.01 0.09 0.00 0.00

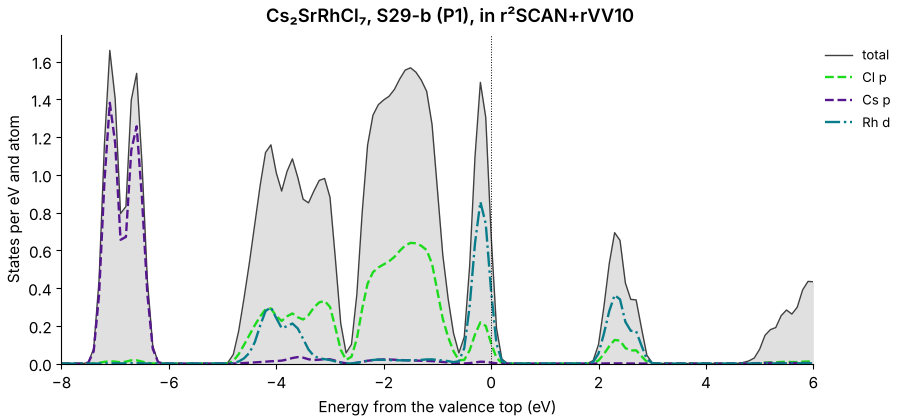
Density of states of S29-b, smeared by 0.1 eV. The gap on the k-mesh is 2.09 eV. The valence top has most weight on Rh d, and the conduction bottom on Rh d. No bands along a path were calculated for this cell of 44 atoms.

S29-c, a special quasirandom structure of polymorph S29, has 44 atoms in the cell that was calculated.
Relaxed:
P1; a 9.624, b 11.783, c 13.667, α 67.2, β 70.2, γ 82.1
Cs 0.783 0.867 0.828
Cs 0.333 0.696 0.054
Cs 0.281 0.778 0.682
Cs 0.297 0.868 0.310
Cs 0.919 0.299 0.716
Cs 0.405 0.243 0.585
Cs 0.487 0.153 0.931
Cs 0.790 0.686 0.191
Sr 0.368 0.295 0.236
Sr 0.930 0.155 0.093
Sr 0.907 0.118 0.448
Sr 0.818 0.691 0.556
Rh 0.644 0.507 0.885
Rh 0.617 0.007 0.378
Rh 0.093 0.495 0.383
Rh 0.125 0.001 0.894
Cl 0.142 0.167 0.218
Cl 0.074 0.795 0.936
Cl 0.403 0.428 0.996
Cl 0.883 0.581 0.773
Cl 0.669 0.550 0.033
Cl 0.636 0.949 0.557
Cl 0.010 0.873 0.548
Cl 0.595 0.073 0.198
Cl 0.737 0.311 0.966
Cl 0.678 0.217 0.328
Cl 0.379 0.973 0.819
Cl 0.079 0.458 0.229
Cl 0.556 0.702 0.799
Cl 0.366 0.056 0.439
Cl 0.725 0.156 0.644
Cl 0.575 0.796 0.427
Cl 0.835 0.485 0.463
Cl 0.357 0.501 0.310
Cl 0.116 0.543 0.530
Cl 0.147 0.961 0.072
Cl 0.548 0.864 0.079
Cl 0.107 0.043 0.716
Cl 0.121 0.276 0.462
Cl 0.162 0.213 0.861
Cl 0.868 0.961 0.317
Cl 0.613 0.469 0.734
Cl 0.054 0.703 0.301
Cl 0.869 0.027 0.969
Cs has 7 to 10 Cl at 3.23–3.94 Å (uncounted ones from 3.97); Sr has 7 to 10 Cl at 2.83–3.51 Å (uncounted ones from 3.58); Rh has 6 Cl at 2.31–2.40 Å.
By those neighbours, the Cs polyhedra share corners, edges and faces with one another and form a three-dimensional network; the Sr polyhedra share corners, edges and faces with one another and form chains; no two Rh share an anion. All the bonds between cations and anions together form a three-dimensional network.
Volume 30.55 Å³/atom. Energy +58.5 meV/atom above DFT's lowest, where the learned potential had +58.4 above its own lowest of these.
On the final k-mesh, 3×2×2, the largest force is 0.028 eV/Å.
The gap is 1.68 eV, and direct.
The valence top lies at k = (0.000, 0.000, 0.000) in the calculated cell's axes, and is, by the weights at the k-mesh's own edge, 74% Rh d and 24% Cl p. Its inverse masses along x, y and z are 0.25, 0.19 and 0.02 per electron mass.
The conduction bottom lies at k = (0.000, 0.000, 0.000) in the calculated cell's axes, and is, by the weights at the k-mesh's own edge, 74% Rh d and 23% Cl p. Its inverse masses along x, y and z are 0.25, 0.56 and 0.26 per electron mass.
The relaxation and the bands in r²SCAN+rVV10 took 48.03 CPU core-hours.
In our DFT code, on that code's own k-mesh, r²SCAN without rVV10 gives a gap of 1.69 eV and the hybrid with 33.1% exact exchange 4.67 eV. That share is 1/ε∞, with ε∞ = 3.02 from r²SCAN's linear response for S1, since this one's own ε∞ wasn't calculated. Adding the shift gives 4.67 eV.

S4, an ordered state of polymorph S1, has 22 atoms in the cell that was calculated.
Its relaxation, from the learned potential's structure, with the volume in Å³/atom, the pressure in GPa, the largest force in eV/Å and the energy in meV/atom above the last step's:
28.679 +0.68 0.149 +0.93
29.257 +0.31 0.145 +0.71
29.055 +0.04 0.009 0.00
Relaxed:
P-1; a 6.770, b 7.201, c 13.592, α 96.4, β 103.8, γ 90.2
Cs 2i 0.247 0.244 0.491
Cs 2i 0.941 0.822 0.876
Sr 2i 0.590 0.650 0.159
Rh 2i 0.145 0.704 0.297
Cl 2i 0.238 0.750 0.475
Cl 2i 0.392 0.474 0.298
Cl 2i 0.042 0.658 0.115
Cl 2i 0.609 0.072 0.713
Cl 2i 0.904 0.473 0.305
Cl 2i 0.104 0.069 0.706
Cl 2i 0.527 0.271 0.049
Cs has 9 or 12 Cl at 3.40–3.75 Å; Sr has 7 Cl at 2.88–3.25 Å; Rh has 6 Cl at 2.33–2.38 Å.
By those neighbours, the Cs polyhedra share corners, edges and faces with one another and form a three-dimensional network; the Sr polyhedra share edges with one another and form isolated groups; no two Rh share an anion. All the bonds between cations and anions together form a three-dimensional network.

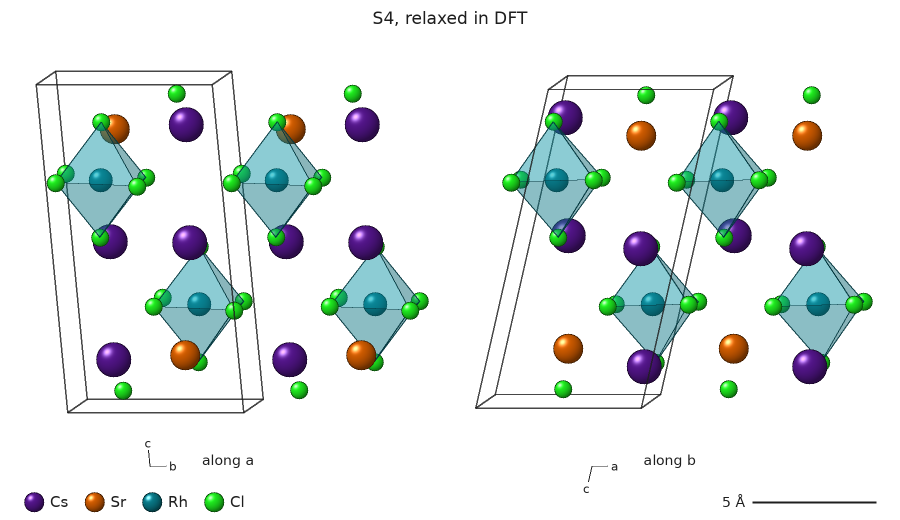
S4, relaxed in DFT, seen along a (left) and along b (right), with its conventional cell outlined. Polyhedra are drawn round Rh, and the bonds of Cs and Sr are left out.

Volume 29.05 Å³/atom. Energy +2.9 meV/atom above DFT's lowest, where the learned potential had +3.5 above its own lowest of these.
On the final k-mesh, 4×3×2, the largest force is 0.012 eV/Å.
The gap is 2.05 eV, and direct to within 0.005 eV.
The valence top lies at R_2, and is, by the weights at the k-mesh's own edge, 76% Rh d and 22% Cl p, 2-fold degenerate or nearly so. Its inverse masses along x, y and z, as a mean over those bands, are 0.55, 0.31 and 0.00 per electron mass.
The conduction bottom lies at R_2, and is, by the weights at the k-mesh's own edge, 76% Rh d, 21% Cl p and 3% Cl s. Its inverse masses along x, y and z are 1.49, 1.00 and -0.05 per electron mass.
The relaxation and the bands in r²SCAN+rVV10 took 10.65 CPU core-hours.
In our DFT code, on that code's own k-mesh, r²SCAN without rVV10 gives a gap of 2.16 eV and the hybrid with 33.1% exact exchange 5.32 eV. That share is 1/ε∞, with ε∞ = 3.02 from r²SCAN's linear response for S1, since this one's own ε∞ wasn't calculated. Adding the shift gives 5.21 eV.
The r²SCAN and hybrid runs together took 0.95 CPU core-hours.
The bands nearest the valence top, in eV from it:
Γ: -0.13 -0.09 -0.01 0.00 2.25 2.43 2.83 2.83
X: -0.17 -0.13 -0.07 -0.06 2.40 2.51 2.65 2.65
Y: -0.11 -0.11 -0.08 -0.04 2.41 2.41 2.49 2.60
Z: -0.11 -0.08 -0.02 -0.01 2.15 2.55 2.83 2.83
R_2: -0.07 -0.07 0.01 0.01 2.06 2.07 2.57 2.69
T_2: -0.11 -0.10 -0.07 -0.04 2.41 2.41 2.46 2.62
U_2: -0.18 -0.15 -0.06 -0.06 2.38 2.53 2.65 2.65
V_2: -0.08 -0.07 0.01 0.01 2.06 2.07 2.57 2.69
0.5 of the way from Γ to X: -0.16 -0.08 -0.06 -0.03 2.33 2.47 2.73 2.74
0.5 of the way from Y to Γ: -0.14 -0.11 -0.10 -0.01 2.38 2.51 2.61 2.62
0.5 of the way from Γ to Z: -0.12 -0.08 -0.01 -0.01 2.19 2.50 2.83 2.83
0.5 of the way from R_2 to Γ: -0.16 -0.13 -0.09 -0.04 2.40 2.43 2.53 2.57
0.5 of the way from Γ to T_2: -0.14 -0.11 -0.09 -0.01 2.37 2.52 2.61 2.62
0.5 of the way from U_2 to Γ: -0.16 -0.08 -0.07 -0.03 2.32 2.47 2.73 2.74
0.5 of the way from Γ to V_2: -0.15 -0.13 -0.10 -0.04 2.40 2.44 2.54 2.57
The density of states per eV and atom, smeared by 0.1 eV, against the energy in eV from the valence top. An orbital's share counts only what lies in the atoms' spheres. Energies with no states are left out. Columns: total, Cl p, Sr d, Rh d, Cs p.
-7.6: 0.02 0.00 0.00 0.00 0.02
-7.4: 0.31 0.00 0.00 0.00 0.25
-7.2: 0.21 0.00 0.00 0.00 0.17
-7.0: 0.99 0.01 0.00 0.00 0.81
-6.8: 1.08 0.01 0.00 0.00 0.90
-6.6: 1.07 0.01 0.00 0.00 0.87
-6.4: 1.54 0.01 0.00 0.00 1.27
-6.2: 0.21 0.00 0.00 0.00 0.18
-4.8: 0.01 0.00 0.00 0.00 0.00
-4.6: 0.17 0.05 0.00 0.01 0.00
-4.4: 0.60 0.17 0.00 0.08 0.00
-4.2: 0.98 0.26 0.00 0.22 0.01
-4.0: 1.04 0.26 0.00 0.27 0.01
-3.8: 1.09 0.26 0.00 0.22 0.03
-3.6: 1.19 0.29 0.00 0.23 0.04
-3.4: 0.72 0.19 0.00 0.11 0.03
-3.2: 0.81 0.27 0.00 0.03 0.02
-3.0: 1.16 0.40 0.00 0.02 0.03
-2.8: 0.36 0.13 0.00 0.00 0.01
-2.6: 0.17 0.06 0.00 0.00 0.00
-2.4: 0.32 0.11 0.00 0.00 0.00
-2.2: 1.32 0.48 0.02 0.02 0.02
-2.0: 2.01 0.76 0.02 0.02 0.03
-1.8: 1.48 0.57 0.01 0.02 0.02
-1.6: 1.48 0.60 0.01 0.01 0.02
-1.4: 1.73 0.72 0.01 0.01 0.02
-1.2: 1.70 0.72 0.01 0.01 0.02
-1.0: 0.73 0.31 0.00 0.01 0.01
-0.8: 0.02 0.01 0.00 0.00 0.00
-0.6: 0.01 0.00 0.00 0.01 0.00
-0.4: 0.27 0.03 0.00 0.16 0.00
-0.2: 1.33 0.18 0.00 0.79 0.01
0.0: 1.06 0.16 0.00 0.61 0.01
0.2: 0.05 0.01 0.00 0.03 0.00
2.0: 0.05 0.01 0.00 0.03 0.00
2.2: 0.25 0.04 0.00 0.13 0.00
2.4: 0.59 0.11 0.00 0.31 0.00
2.6: 0.69 0.14 0.00 0.36 0.00
2.8: 0.22 0.05 0.00 0.11 0.00
3.0: 0.02 0.00 0.00 0.01 0.00
5.0: 0.01 0.00 0.00 0.00 0.00
5.2: 0.03 0.00 0.00 0.00 0.00
5.4: 0.11 0.00 0.01 0.00 0.00
5.6: 0.31 0.01 0.06 0.00 0.00
5.8: 0.46 0.01 0.09 0.00 0.00
6.0: 0.54 0.01 0.12 0.00 0.01

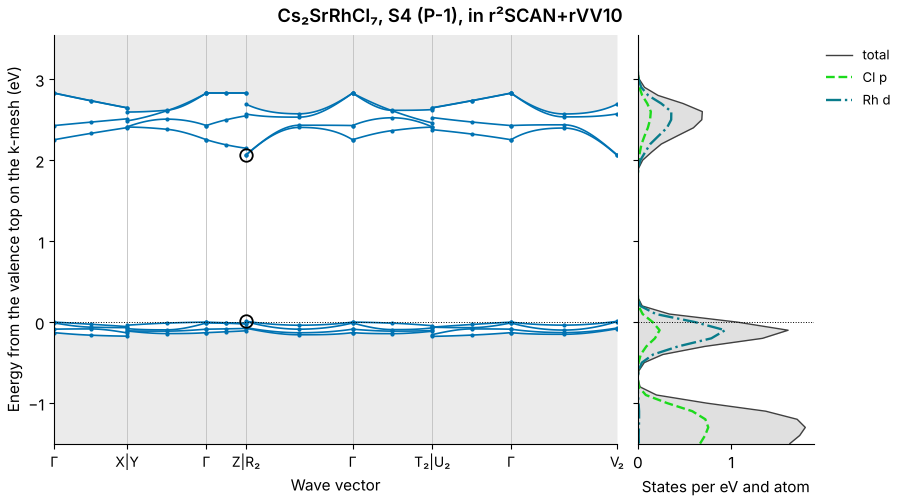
Bands and density of states of S4, in its cell of 22 atoms. The gap is 2.05 eV and direct. The valence top lies at R₂ with most weight on Rh d, and the conduction bottom at R₂ with most on Rh d. Dots are calculated levels and lines join them in order of energy; only 8 bands round the valence top were kept, and any others lie in the grey areas. Rings mark the band edges.

S44, an ordered state, has 22 atoms in the cell that was calculated.
Its relaxation, from the learned potential's structure, with the volume in Å³/atom, the pressure in GPa, the largest force in eV/Å and the energy in meV/atom above the last step's:
28.319 +0.69 0.163 +1.04
28.889 +0.27 0.159 +1.03
28.595 +0.07 0.024 0.00
Relaxed:
Cc; a 7.015, b 18.038, c 9.945, α 90.0, β 90.7, γ 90.0
Cs 4a 0.020 0.058 0.633
Cs 4a 0.027 0.398 0.820
Sr 4a 0.511 0.194 0.839
Rh 4a 0.991 0.172 0.034
Cl 4a 0.225 0.087 0.961
Cl 4a 0.016 0.431 0.166
Cl 4a 0.748 0.083 0.008
Cl 4a 0.258 0.244 0.602
Cl 4a 0.540 0.361 0.768
Cl 4a 0.426 0.292 0.318
Cl 4a 0.236 0.262 0.039
Cs has 9 or 10 Cl at 3.35–4.12 Å (uncounted ones from 4.14); Sr has 8 Cl at 2.85–3.32 Å; Rh has 6 Cl at 2.29–2.42 Å.
By those neighbours, the Cs polyhedra share corners, edges and faces with one another and form a three-dimensional network; the Sr polyhedra share corners with one another and form chains; no two Rh share an anion. All the bonds between cations and anions together form a three-dimensional network.

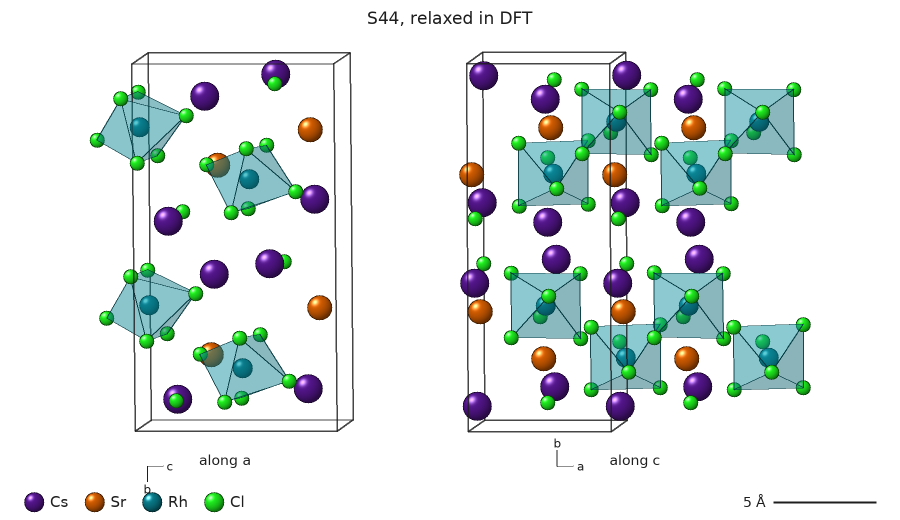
S44, relaxed in DFT, seen along a (left) and along c (right), with its conventional cell outlined. Polyhedra are drawn round Rh, and the bonds of Cs and Sr are left out.

Volume 28.60 Å³/atom. Energy +17.9 meV/atom above DFT's lowest, where the learned potential had +21.2 above its own lowest of these.
On the final k-mesh, 4×3×3, the largest force is 0.012 eV/Å.
The gap is 2.20 eV, and the smallest direct one 2.22 eV.
The valence top lies at Γ, and is, by the weights at the k-mesh's own edge, 76% Rh d and 23% Cl p. Its inverse masses along x, y and z are 0.35, 0.04 and 0.24 per electron mass.
The conduction bottom lies at V_2, and is, by the weights at the k-mesh's own edge, 74% Rh d, 22% Cl p and 3% Cl s. Its inverse masses along x, y and z are 0.68, 0.01 and 0.33 per electron mass.
The relaxation and the bands in r²SCAN+rVV10 took 20.83 CPU core-hours.
In our DFT code, on that code's own k-mesh, r²SCAN without rVV10 gives a gap of 2.22 eV and the hybrid with 33.1% exact exchange 5.34 eV. That share is 1/ε∞, with ε∞ = 3.02 from r²SCAN's linear response for S1, since this one's own ε∞ wasn't calculated. Adding the shift gives 5.33 eV.
The r²SCAN and hybrid runs together took 2.41 CPU core-hours.
The bands nearest the valence top, in eV from it:
Γ: -0.23 -0.21 -0.10 0.00 2.22 2.54 2.56 2.61
Y: -0.23 -0.14 -0.12 -0.02 2.21 2.53 2.55 2.61
M: -0.18 -0.18 -0.10 -0.10 2.38 2.38 2.55 2.55
A: -0.18 -0.18 -0.09 -0.09 2.39 2.39 2.56 2.56
L_2: -0.18 -0.15 -0.09 -0.07 2.26 2.27 2.50 2.53
V_2: -0.10 -0.10 -0.07 -0.07 2.20 2.22 2.56 2.58
0.5 of the way from Γ to Y: -0.23 -0.18 -0.10 -0.01 2.21 2.53 2.56 2.61
0.5 of the way from Y to M: -0.20 -0.16 -0.12 -0.04 2.25 2.51 2.55 2.56
0.5 of the way from M to A: -0.18 -0.18 -0.09 -0.09 2.39 2.39 2.55 2.55
0.5 of the way from A to Γ: -0.20 -0.20 -0.11 -0.02 2.27 2.53 2.54 2.57
0.5 of the way from L_2 to Γ: -0.18 -0.17 -0.11 -0.08 2.29 2.36 2.46 2.61
0.5 of the way from Γ to V_2: -0.17 -0.16 -0.10 -0.05 2.26 2.36 2.47 2.65
The density of states per eV and atom, smeared by 0.1 eV, against the energy in eV from the valence top. An orbital's share counts only what lies in the atoms' spheres. Energies with no states are left out. Columns: total, Cl p, Sr d, Rh d, Cs p.
-7.2: 0.04 0.00 0.00 0.00 0.03
-7.0: 1.23 0.01 0.00 0.00 1.00
-6.8: 2.41 0.02 0.00 0.00 2.00
-6.6: 1.68 0.01 0.00 0.00 1.42
-6.4: 0.08 0.00 0.00 0.00 0.07
-4.8: 0.11 0.03 0.00 0.01 0.00
-4.6: 0.60 0.17 0.00 0.07 0.01
-4.4: 0.64 0.17 0.00 0.12 0.01
-4.2: 1.13 0.29 0.00 0.26 0.01
-4.0: 0.91 0.23 0.00 0.20 0.01
-3.8: 1.10 0.27 0.00 0.22 0.02
-3.6: 0.92 0.22 0.00 0.19 0.03
-3.4: 0.61 0.19 0.00 0.04 0.01
-3.2: 1.23 0.41 0.00 0.04 0.02
-3.0: 0.85 0.29 0.00 0.02 0.01
-2.8: 0.09 0.03 0.00 0.00 0.00
-2.6: 0.06 0.02 0.00 0.00 0.00
-2.4: 0.46 0.17 0.00 0.01 0.00
-2.2: 1.39 0.52 0.01 0.02 0.01
-2.0: 1.36 0.52 0.01 0.02 0.02
-1.8: 1.12 0.44 0.01 0.01 0.02
-1.6: 1.44 0.58 0.01 0.02 0.02
-1.4: 1.28 0.53 0.01 0.02 0.01
-1.2: 1.32 0.54 0.01 0.02 0.01
-1.0: 1.42 0.56 0.01 0.04 0.02
-0.8: 0.99 0.38 0.00 0.03 0.02
-0.6: 0.07 0.02 0.00 0.00 0.00
-0.4: 0.33 0.05 0.00 0.19 0.00
-0.2: 1.63 0.24 0.00 0.93 0.01
0.0: 0.74 0.12 0.00 0.42 0.00
0.2: 0.02 0.00 0.00 0.01 0.00
2.0: 0.02 0.00 0.00 0.01 0.00
2.2: 0.39 0.07 0.00 0.20 0.00
2.4: 0.75 0.14 0.00 0.39 0.00
2.6: 0.61 0.12 0.00 0.31 0.00
2.8: 0.05 0.01 0.00 0.02 0.00
5.2: 0.01 0.00 0.00 0.00 0.00
5.4: 0.01 0.00 0.00 0.00 0.00
5.6: 0.08 0.00 0.00 0.00 0.00
5.8: 0.16 0.00 0.02 0.00 0.00
6.0: 0.53 0.01 0.09 0.00 0.01

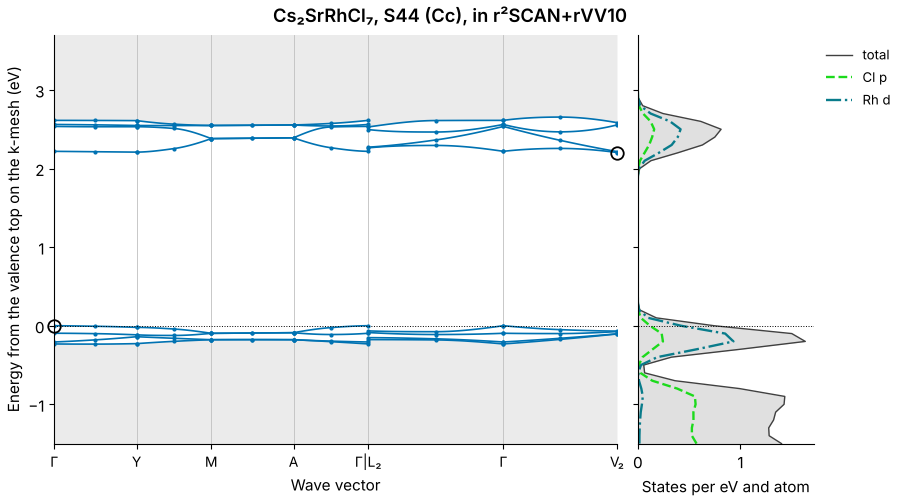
Bands and density of states of S44, in its cell of 22 atoms. The gap is 2.20 eV and indirect. The valence top lies at Γ with most weight on Rh d, and the conduction bottom at V₂ with most on Rh d. Dots are calculated levels and lines join them in order of energy; only 8 bands round the valence top were kept, and any others lie in the grey areas. Rings mark the band edges.

S7, an ordered state, has 44 atoms in the cell that was calculated.
Its relaxation, from the learned potential's structure, with the volume in Å³/atom, the pressure in GPa, the largest force in eV/Å and the energy in meV/atom above the last step's:
29.029 +0.69 0.155 +0.97
29.613 +0.31 0.151 +0.74
29.415 +0.05 0.009 0.00
Relaxed:
C2/m; a 27.296, b 7.277, c 13.462, α 90.0, β 104.5, γ 90.0
Cs 4i 0.074 0.500 0.553
Cs 4i 0.251 0.500 0.648
Cs 4i 0.290 0.000 0.922
Cs 4i 0.466 0.000 0.864
Sr 4i 0.086 0.000 0.340
Sr 4i 0.425 0.500 0.222
Rh 4i 0.384 0.500 0.914
Rh 4i 0.163 0.000 0.609
Cl 8j 0.164 0.225 0.484
Cl 4i 0.465 0.500 0.881
Cl 4i 0.301 0.500 0.939
Cl 8j 0.004 0.743 0.324
Cl 8j 0.340 0.725 0.265
Cl 8j 0.140 0.772 0.213
Cl 8j 0.409 0.736 0.039
Cl 4i 0.251 0.000 0.656
Cl 4i 0.074 0.000 0.555
Cs has 10 or 12 Cl at 3.34–4.14 Å; Sr has 7 or 8 Cl at 2.88–3.01 Å; Rh has 6 Cl at 2.33–2.38 Å.
By those neighbours, the Cs polyhedra share corners, edges and faces with one another and form a three-dimensional network; the Sr polyhedra share corners and edges with one another and form isolated groups; no two Rh share an anion. All the bonds between cations and anions together form a three-dimensional network.

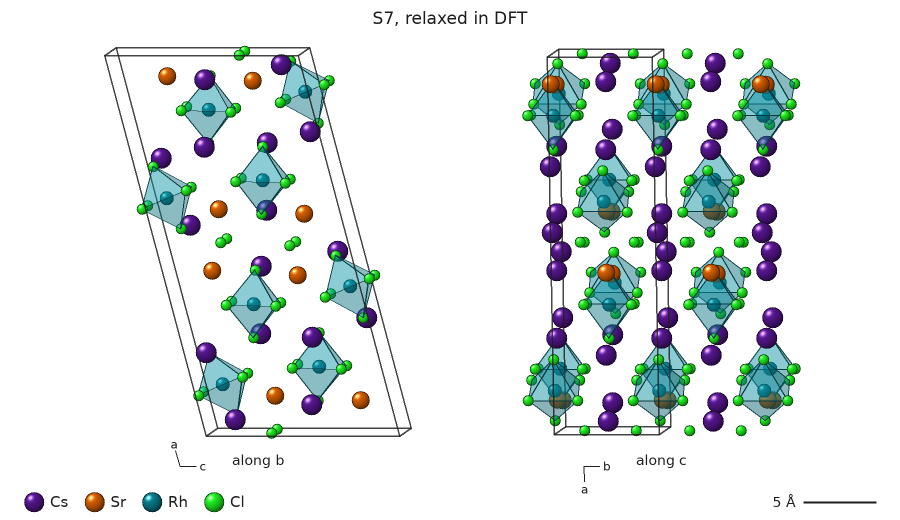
S7, relaxed in DFT, seen along b (left) and along c (right), with its conventional cell outlined. Polyhedra are drawn round Rh, and the bonds of Cs and Sr are left out.

Volume 29.41 Å³/atom. Energy +7.4 meV/atom above DFT's lowest, where the learned potential had +7.9 above its own lowest of these.
On the final k-mesh, 4×2×2, the largest force is 0.010 eV/Å.
The gap is 1.97 eV, and the smallest direct one 2.01 eV.
The valence top lies at k = (0.000, 0.000, 0.500) in the calculated cell's axes, and is, by the weights at the k-mesh's own edge, 75% Rh d and 24% Cl p. Its inverse masses along x, y and z are 0.03, 0.30 and 0.04 per electron mass.
The conduction bottom lies at k = (0.500, 0.000, 0.000) in the calculated cell's axes, and is, by the weights at the k-mesh's own edge, 76% Rh d, 20% Cl p and 3% Cl s. Its inverse masses along x, y and z are 0.21, 1.03 and 0.71 per electron mass.
The relaxation and the bands in r²SCAN+rVV10 took 2040 s on 60 CPU cores (Intel(R) Xeon(R) Processor).
In our DFT code, on that code's own k-mesh, r²SCAN without rVV10 gives a gap of 2.06 eV and the hybrid with 33.1% exact exchange 5.21 eV. That share is 1/ε∞, with ε∞ = 3.02 from r²SCAN's linear response for S1, since this one's own ε∞ wasn't calculated. Adding the shift gives 5.12 eV.
The density of states per eV and atom, smeared by 0.1 eV, against the energy in eV from the valence top. An orbital's share counts only what lies in the atoms' spheres. Energies with no states are left out. Columns: total, Cl p, Sr d, Rh d, Cs p, Cs d.
-7.8: 0.01 0.00 0.00 0.00 0.01 0.00
-7.6: 0.16 0.00 0.00 0.00 0.13 0.00
-7.4: 0.10 0.00 0.00 0.00 0.08 0.00
-7.2: 0.35 0.00 0.00 0.00 0.28 0.00
-7.0: 1.63 0.01 0.00 0.00 1.34 0.00
-6.8: 1.63 0.01 0.00 0.00 1.36 0.00
-6.6: 1.30 0.01 0.00 0.00 1.09 0.00
-6.4: 0.29 0.00 0.00 0.00 0.24 0.00
-4.8: 0.01 0.00 0.00 0.00 0.00 0.00
-4.6: 0.20 0.06 0.00 0.01 0.00 0.00
-4.4: 0.69 0.19 0.00 0.08 0.00 0.00
-4.2: 1.24 0.32 0.00 0.30 0.01 0.00
-4.0: 1.05 0.26 0.00 0.26 0.01 0.00
-3.8: 0.79 0.19 0.00 0.16 0.02 0.00
-3.6: 1.07 0.26 0.00 0.22 0.04 0.00
-3.4: 0.87 0.25 0.00 0.11 0.03 0.00
-3.2: 0.97 0.33 0.00 0.03 0.02 0.00
-3.0: 1.07 0.37 0.00 0.02 0.02 0.00
-2.8: 0.22 0.08 0.00 0.00 0.00 0.00
-2.6: 0.15 0.05 0.00 0.00 0.00 0.00
-2.4: 0.78 0.28 0.01 0.01 0.01 0.00
-2.2: 1.51 0.56 0.02 0.02 0.02 0.00
-2.0: 1.63 0.62 0.02 0.02 0.02 0.00
-1.8: 1.43 0.56 0.01 0.01 0.02 0.00
-1.6: 1.35 0.55 0.01 0.01 0.01 0.00
-1.4: 1.61 0.67 0.01 0.01 0.02 0.00
-1.2: 1.71 0.71 0.00 0.03 0.02 0.00
-1.0: 0.68 0.28 0.00 0.02 0.01 0.00
-0.8: 0.05 0.02 0.00 0.00 0.00 0.00
-0.6: 0.04 0.00 0.00 0.02 0.00 0.00
-0.4: 0.58 0.07 0.00 0.35 0.00 0.00
-0.2: 1.39 0.20 0.00 0.80 0.01 0.00
0.0: 0.70 0.11 0.00 0.39 0.00 0.00
0.2: 0.03 0.00 0.00 0.01 0.00 0.00
1.8: 0.01 0.00 0.00 0.01 0.00 0.00
2.0: 0.15 0.02 0.00 0.08 0.00 0.00
2.2: 0.52 0.09 0.00 0.27 0.00 0.00
2.4: 0.70 0.13 0.00 0.36 0.00 0.00
2.6: 0.40 0.08 0.00 0.21 0.00 0.00
2.8: 0.04 0.01 0.00 0.02 0.00 0.00
5.0: 0.01 0.00 0.00 0.00 0.00 0.00
5.2: 0.04 0.00 0.01 0.00 0.00 0.00
5.4: 0.12 0.00 0.02 0.00 0.00 0.01
5.6: 0.15 0.01 0.03 0.00 0.00 0.01
5.8: 0.32 0.01 0.06 0.00 0.00 0.02
6.0: 0.43 0.01 0.08 0.00 0.00 0.03
6.2: 0.53 0.02 0.09 0.00 0.00 0.05
6.4: 0.75 0.02 0.14 0.00 0.01 0.07
6.6: 0.84 0.03 0.17 0.00 0.01 0.08
6.8: 0.83 0.02 0.16 0.00 0.01 0.09
7.0: 0.94 0.03 0.17 0.00 0.01 0.11
7.2: 0.99 0.03 0.17 0.00 0.01 0.13
7.4: 1.13 0.04 0.18 0.01 0.01 0.17

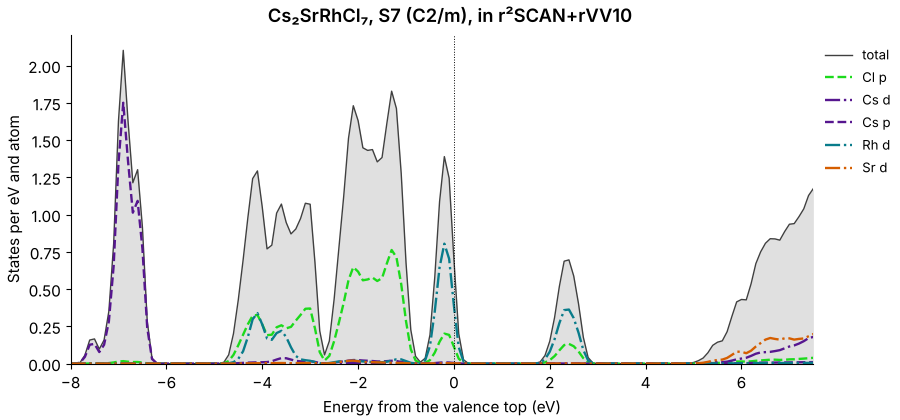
Density of states of S7, smeared by 0.1 eV. The gap on the k-mesh is 1.97 eV. The valence top has most weight on Rh d, and the conduction bottom on Rh d. No bands along a path were calculated for this cell of 44 atoms.

S74, an ordered state, has 22 atoms in the cell that was calculated.
Its relaxation, from the learned potential's structure, with the volume in Å³/atom, the pressure in GPa, the largest force in eV/Å and the energy in meV/atom above the last step's:
33.102 +0.63 0.148 +1.07
33.767 +0.42 0.145 +0.88
33.569 +0.04 0.011 0.00
Relaxed:
P-1; a 6.807, b 9.364, c 12.219, α 98.8, β 106.0, γ 91.1
Cs 2i 0.061 0.247 0.630
Cs 2i 0.696 0.102 0.886
Sr 2i 0.561 0.674 0.649
Rh 2i 0.131 0.837 0.746
Cl 2i 0.568 0.243 0.139
Cl 2i 0.183 0.062 0.870
Cl 2i 0.681 0.069 0.366
Cl 2i 0.065 0.261 0.149
Cl 2i 0.555 0.363 0.605
Cl 2i 0.089 0.614 0.622
Cl 2i 0.171 0.087 0.372
Cs has 9 Cl at 3.40–3.81 Å; Sr has 7 Cl at 2.87–3.17 Å; Rh has 6 Cl at 2.35–2.36 Å.
By those neighbours, the Cs polyhedra share corners, edges and faces with one another and form a three-dimensional network; the Sr polyhedra share edges with one another and form isolated groups; no two Rh share an anion. All the bonds between cations and anions together form a three-dimensional network.

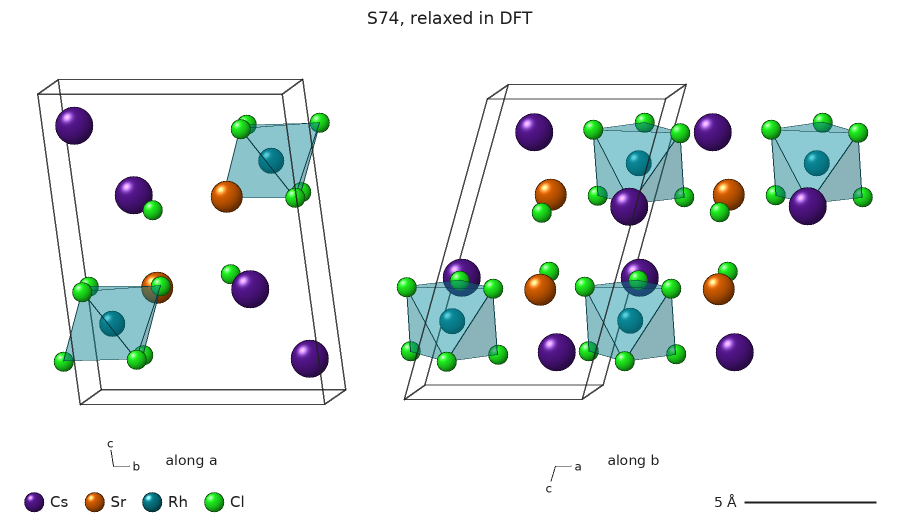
S74, relaxed in DFT, seen along a (left) and along b (right), with its conventional cell outlined. Polyhedra are drawn round Rh, and the bonds of Cs and Sr are left out.

Volume 33.57 Å³/atom. Energy +28.7 meV/atom above DFT's lowest, where the learned potential had +24.5 above its own lowest of these.
On the final k-mesh, 4×3×2, the largest force is 0.013 eV/Å.
The gap is 2.13 eV, and direct to within 0.005 eV.
The valence top lies at R_2, and is, by the weights at the k-mesh's own edge, 78% Rh d and 20% Cl p. Its inverse masses along x, y and z are 0.50, 0.00 and 0.03 per electron mass.
The conduction bottom lies at R_2, and is, by the weights at the k-mesh's own edge, 76% Rh d, 20% Cl p and 3% Cl s. Its inverse masses along x, y and z are 1.39, 0.03 and 0.25 per electron mass.
The relaxation and the bands in r²SCAN+rVV10 took 24.02 CPU core-hours.
In our DFT code, on that code's own k-mesh, r²SCAN without rVV10 gives a gap of 2.24 eV and the hybrid with 33.1% exact exchange 5.44 eV. That share is 1/ε∞, with ε∞ = 3.02 from r²SCAN's linear response for S1, since this one's own ε∞ wasn't calculated. Adding the shift gives 5.33 eV.
The r²SCAN and hybrid runs together took 1.68 CPU core-hours.
The bands nearest the valence top, in eV from it:
Γ: -0.15 -0.15 -0.11 -0.05 2.36 2.48 2.66 2.79
X: -0.11 -0.11 -0.10 -0.06 2.24 2.59 2.65 2.79
Y: -0.12 -0.10 -0.08 0.00 2.14 2.32 2.50 2.72
Z: -0.20 -0.11 -0.08 -0.06 2.19 2.64 2.68 2.79
R_2: -0.10 -0.09 -0.06 0.00 2.13 2.35 2.51 2.68
T_2: -0.13 -0.11 -0.08 0.00 2.14 2.31 2.48 2.75
U_2: -0.18 -0.11 -0.07 -0.05 2.39 2.42 2.65 2.78
V_2: -0.12 -0.10 -0.06 0.00 2.13 2.35 2.49 2.71
0.5 of the way from Γ to X: -0.13 -0.13 -0.11 -0.05 2.29 2.55 2.65 2.79
0.5 of the way from Y to Γ: -0.17 -0.12 -0.11 -0.08 2.36 2.41 2.56 2.64
0.5 of the way from Γ to Z: -0.19 -0.12 -0.09 -0.06 2.25 2.60 2.65 2.79
0.5 of the way from R_2 to Γ: -0.17 -0.11 -0.10 -0.08 2.35 2.47 2.51 2.64
0.5 of the way from Γ to T_2: -0.17 -0.12 -0.10 -0.09 2.35 2.41 2.56 2.67
0.5 of the way from U_2 to Γ: -0.18 -0.11 -0.09 -0.05 2.37 2.46 2.65 2.79
0.5 of the way from Γ to V_2: -0.16 -0.11 -0.11 -0.08 2.35 2.46 2.51 2.65
The density of states per eV and atom, smeared by 0.1 eV, against the energy in eV from the valence top. An orbital's share counts only what lies in the atoms' spheres. Energies with no states are left out. Columns: total, Cl p, Sr d, Rh d, Cs p.
-7.2: 0.13 0.00 0.00 0.00 0.10
-7.0: 2.02 0.02 0.00 0.00 1.66
-6.8: 2.99 0.02 0.00 0.00 2.51
-6.6: 0.31 0.00 0.00 0.00 0.27
-4.8: 0.01 0.00 0.00 0.00 0.00
-4.6: 0.18 0.05 0.00 0.01 0.00
-4.4: 0.66 0.18 0.00 0.09 0.01
-4.2: 0.93 0.24 0.00 0.22 0.01
-4.0: 0.97 0.25 0.00 0.25 0.01
-3.8: 1.13 0.27 0.00 0.24 0.02
-3.6: 1.19 0.29 0.00 0.25 0.04
-3.4: 0.77 0.21 0.00 0.11 0.03
-3.2: 0.79 0.26 0.00 0.02 0.01
-3.0: 1.05 0.36 0.00 0.02 0.02
-2.8: 0.45 0.16 0.00 0.01 0.01
-2.6: 0.11 0.04 0.00 0.00 0.00
-2.4: 0.33 0.12 0.00 0.00 0.00
-2.2: 1.43 0.52 0.02 0.01 0.01
-2.0: 1.96 0.74 0.02 0.01 0.02
-1.8: 1.56 0.61 0.01 0.01 0.02
-1.6: 1.69 0.68 0.01 0.01 0.02
-1.4: 1.81 0.76 0.00 0.01 0.02
-1.2: 1.59 0.69 0.00 0.01 0.01
-1.0: 0.47 0.21 0.00 0.00 0.00
-0.8: 0.02 0.01 0.00 0.00 0.00
-0.6: 0.01 0.00 0.00 0.00 0.00
-0.4: 0.26 0.03 0.00 0.16 0.00
-0.2: 1.49 0.20 0.00 0.89 0.01
0.0: 0.94 0.13 0.00 0.55 0.01
0.2: 0.03 0.00 0.00 0.02 0.00
2.0: 0.04 0.01 0.00 0.02 0.00
2.2: 0.27 0.04 0.00 0.14 0.00
2.4: 0.59 0.10 0.00 0.31 0.00
2.6: 0.62 0.12 0.00 0.32 0.00
2.8: 0.28 0.06 0.00 0.15 0.00
3.0: 0.01 0.00 0.00 0.01 0.00
4.8: 0.02 0.00 0.00 0.00 0.00
5.0: 0.04 0.00 0.00 0.00 0.00
5.2: 0.12 0.00 0.00 0.00 0.00
5.4: 0.16 0.01 0.00 0.00 0.00
5.6: 0.17 0.00 0.01 0.00 0.00
5.8: 0.57 0.01 0.08 0.00 0.01
6.0: 0.80 0.02 0.17 0.00 0.01

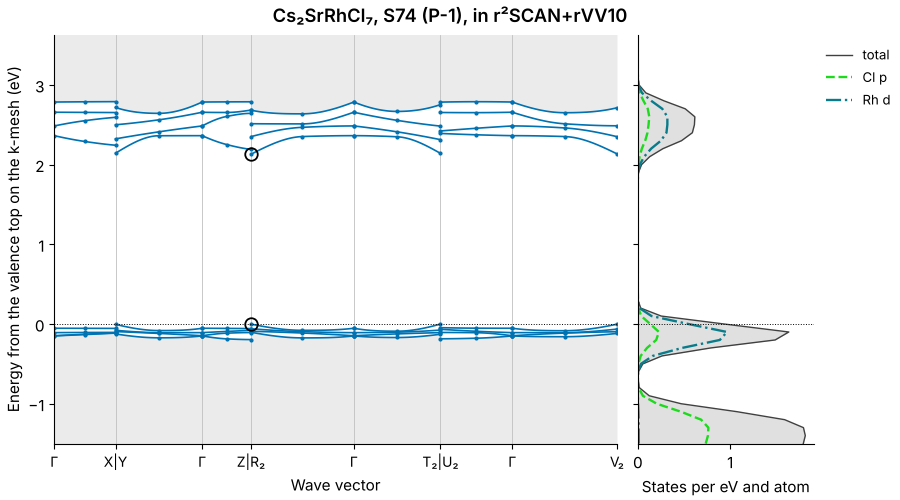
Bands and density of states of S74, in its cell of 22 atoms. The gap is 2.13 eV and direct. The valence top lies at R₂ with most weight on Rh d, and the conduction bottom at R₂ with most on Rh d. Dots are calculated levels and lines join them in order of energy; only 8 bands round the valence top were kept, and any others lie in the grey areas. Rings mark the band edges.

S97, an ordered state, has 22 atoms in the cell that was calculated.
Its relaxation, from the learned potential's structure, with the volume in Å³/atom, the pressure in GPa, the largest force in eV/Å and the energy in meV/atom above the last step's:
28.961 +0.66 0.166 +0.95
29.543 +0.34 0.162 +1.07
29.186 +0.05 0.009 0.00
Relaxed:
P21; a 6.763, b 8.485, c 11.681, α 90.0, β 106.7, γ 90.0
Cs 2a 0.108 0.029 0.718
Cs 2a 0.703 0.809 0.908
Sr 2a 0.442 0.903 0.396
Rh 2a 0.881 0.030 0.257
Cl 2a 0.563 0.061 0.628
Cl 2a 0.088 0.873 0.172
Cl 2a 0.977 0.875 0.430
Cl 2a 0.407 0.369 0.824
Cl 2a 0.828 0.688 0.657
Cl 2a 0.674 0.182 0.345
Cl 2a 0.790 0.189 0.083
Cs has 8 or 9 Cl at 3.37–3.79 Å; Sr has 7 Cl at 2.91–3.29 Å; Rh has 6 Cl at 2.34–2.37 Å.
By those neighbours, the Cs polyhedra share corners, edges and faces with one another and form a three-dimensional network; the Sr polyhedra share corners with one another and form chains; no two Rh share an anion. All the bonds between cations and anions together form a three-dimensional network.

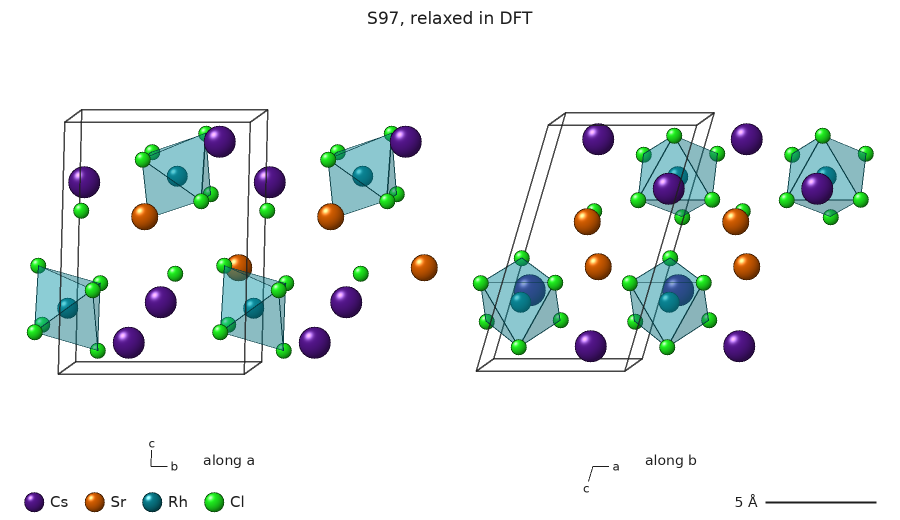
S97, relaxed in DFT, seen along a (left) and along b (right), with its conventional cell outlined. Polyhedra are drawn round Rh, and the bonds of Cs and Sr are left out.

Volume 29.19 Å³/atom. Energy +25.6 meV/atom above DFT's lowest, where the learned potential had +26.7 above its own lowest of these.
On the final k-mesh, 4×3×2, the largest force is 0.016 eV/Å.
The gap is 2.18 eV, and direct.
The valence top lies at E, and is, by the weights at the k-mesh's own edge, 78% Rh d and 21% Cl p, 2-fold degenerate or nearly so. Its inverse masses along x, y and z, as a mean over those bands, are 0.60, 0.14 and 0.01 per electron mass.
The conduction bottom lies at E, and is, by the weights at the k-mesh's own edge, 75% Rh d, 21% Cl p and 3% Cl s, 2-fold degenerate or nearly so. Its inverse masses along x, y and z, as a mean over those bands, are 1.38, 0.09 and 0.06 per electron mass.
The relaxation and the bands in r²SCAN+rVV10 took 12.45 CPU core-hours.
In our DFT code, on that code's own k-mesh, r²SCAN without rVV10 gives a gap of 2.35 eV and the hybrid with 33.1% exact exchange 5.55 eV. That share is 1/ε∞, with ε∞ = 3.02 from r²SCAN's linear response for S1, since this one's own ε∞ wasn't calculated. Adding the shift gives 5.37 eV.
The r²SCAN and hybrid runs together took 2.11 CPU core-hours.
The bands nearest the valence top, in eV from it:
Γ: -0.23 -0.10 -0.09 -0.07 2.30 2.61 2.72 2.73
Z: -0.09 -0.09 -0.05 -0.05 2.46 2.46 2.73 2.73
D: -0.10 -0.10 -0.06 -0.06 2.46 2.46 2.73 2.73
B: -0.15 -0.14 -0.12 -0.06 2.32 2.60 2.72 2.74
A: -0.12 -0.10 -0.03 -0.02 2.20 2.20 2.66 2.68
E: -0.07 -0.07 0.01 0.01 2.18 2.18 2.68 2.68
C_2: -0.07 -0.07 0.00 0.00 2.19 2.19 2.67 2.67
Y_2: -0.12 -0.10 -0.03 -0.02 2.19 2.20 2.68 2.68
0.5 of the way from Γ to Z: -0.17 -0.08 -0.08 -0.06 2.35 2.57 2.73 2.73
0.5 of the way from Z to D: -0.09 -0.09 -0.06 -0.06 2.46 2.46 2.73 2.73
0.5 of the way from D to B: -0.13 -0.11 -0.10 -0.05 2.36 2.56 2.73 2.74
0.5 of the way from B to Γ: -0.20 -0.12 -0.10 -0.06 2.31 2.60 2.72 2.73
0.5 of the way from Γ to A: -0.15 -0.14 -0.09 -0.07 2.39 2.44 2.53 2.69
0.5 of the way from A to E: -0.09 -0.08 -0.01 -0.01 2.19 2.19 2.67 2.69
0.5 of the way from E to Z: -0.10 -0.10 -0.07 -0.07 2.41 2.41 2.62 2.62
0.5 of the way from Z to C_2: -0.10 -0.10 -0.07 -0.07 2.41 2.41 2.61 2.61
0.5 of the way from C_2 to Y_2: -0.10 -0.08 -0.01 -0.01 2.19 2.19 2.67 2.68
0.5 of the way from Y_2 to Γ: -0.16 -0.14 -0.09 -0.07 2.38 2.43 2.54 2.70
The density of states per eV and atom, smeared by 0.1 eV, against the energy in eV from the valence top. An orbital's share counts only what lies in the atoms' spheres. Energies with no states are left out. Columns: total, Cl p, Sr d, Rh d, Cs p, Cs d.
-7.4: 0.09 0.00 0.00 0.00 0.07 0.00
-7.2: 1.47 0.01 0.00 0.00 1.20 0.00
-7.0: 2.28 0.02 0.00 0.00 1.88 0.00
-6.8: 1.54 0.01 0.00 0.00 1.31 0.00
-6.6: 0.09 0.00 0.00 0.00 0.08 0.00
-4.8: 0.04 0.01 0.00 0.00 0.00 0.00
-4.6: 0.32 0.09 0.00 0.02 0.00 0.00
-4.4: 0.79 0.21 0.00 0.13 0.01 0.00
-4.2: 0.94 0.25 0.00 0.21 0.01 0.00
-4.0: 0.90 0.23 0.00 0.21 0.01 0.00
-3.8: 1.09 0.27 0.00 0.22 0.02 0.00
-3.6: 1.08 0.27 0.00 0.20 0.03 0.00
-3.4: 0.81 0.22 0.00 0.11 0.03 0.00
-3.2: 0.92 0.30 0.00 0.04 0.02 0.00
-3.0: 0.89 0.30 0.00 0.02 0.02 0.00
-2.8: 0.35 0.12 0.00 0.00 0.01 0.00
-2.6: 0.25 0.09 0.00 0.00 0.00 0.00
-2.4: 0.57 0.20 0.01 0.01 0.01 0.00
-2.2: 1.40 0.51 0.02 0.02 0.02 0.00
-2.0: 1.66 0.62 0.02 0.02 0.02 0.00
-1.8: 1.50 0.58 0.01 0.02 0.02 0.00
-1.6: 1.36 0.55 0.01 0.02 0.02 0.00
-1.4: 1.64 0.69 0.00 0.01 0.02 0.00
-1.2: 1.98 0.85 0.00 0.01 0.02 0.00
-1.0: 0.56 0.25 0.00 0.00 0.00 0.00
-0.8: 0.03 0.01 0.00 0.00 0.00 0.00
-0.6: 0.01 0.00 0.00 0.00 0.00 0.00
-0.4: 0.21 0.02 0.00 0.13 0.00 0.00
-0.2: 1.36 0.19 0.00 0.81 0.01 0.00
0.0: 1.10 0.16 0.00 0.65 0.01 0.00
0.2: 0.04 0.01 0.00 0.02 0.00 0.00
2.0: 0.03 0.00 0.00 0.02 0.00 0.00
2.2: 0.25 0.04 0.00 0.13 0.00 0.00
2.4: 0.55 0.10 0.00 0.29 0.00 0.00
2.6: 0.67 0.13 0.00 0.34 0.00 0.00
2.8: 0.32 0.07 0.00 0.16 0.00 0.00
3.0: 0.01 0.00 0.00 0.00 0.00 0.00
4.8: 0.02 0.00 0.00 0.00 0.00 0.00
5.0: 0.02 0.00 0.00 0.00 0.00 0.00
5.2: 0.11 0.00 0.00 0.00 0.00 0.01
5.4: 0.21 0.01 0.00 0.00 0.00 0.02
5.6: 0.43 0.01 0.01 0.00 0.01 0.05
5.8: 0.37 0.01 0.04 0.00 0.01 0.04
6.0: 0.62 0.01 0.12 0.00 0.01 0.06

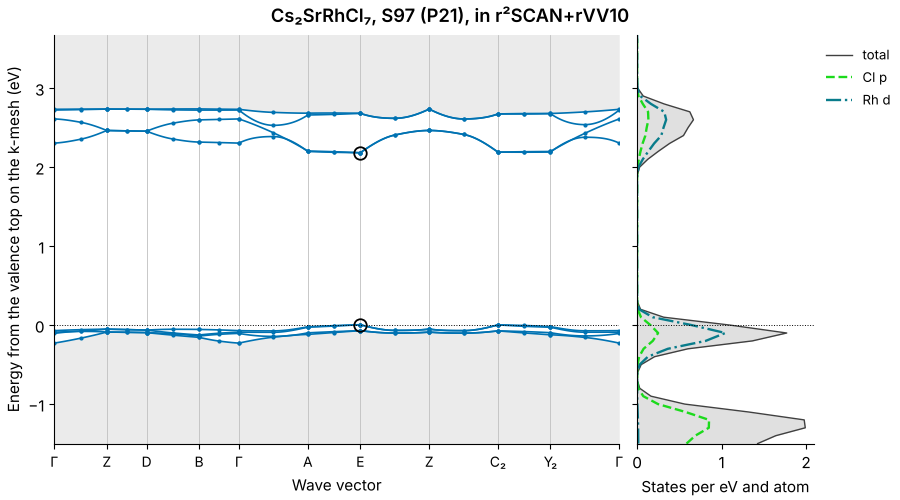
Bands and density of states of S97, in its cell of 22 atoms. The gap is 2.18 eV and direct. The valence top lies at E with most weight on Rh d, and the conduction bottom at E with most on Rh d. Dots are calculated levels and lines join them in order of energy; only 8 bands round the valence top were kept, and any others lie in the grey areas. Rings mark the band edges.
